# The electronic structure of Y2V4Cu3O16, state by state

The nominal charges in Y2V4Cu3O16 are Y +3, V +5, Cu +2 and O -2. A search with a learned interatomic potential found its low states, of which a few were chosen to stand for the rest. The states were relaxed in DFT (VASP 6.6.1, r²SCAN+rVV10, PAW, a cutoff of 600 eV, no spin-orbit coupling and no U), keeping their symmetry. They were picked by the potential's energies, as the lowest states of the close polymorphs and of some unlike ones, so some low states are left out. The relaxations used a coarser k-mesh than the final energies and bands. Spins started parallel, so other magnetic orders weren't tried here. A structure is given by its space group, its conventional cell in Å and degrees, and one atom of each site, with its Wyckoff position and fractional coordinates. Wave vectors and meshes refer to the primitive cell that was calculated, which isn't always the one printed. An atom's neighbours are those within 1.2 times the distance of its nearest, with each distance scaled by the two atoms' covalent radii, and any within the sum of those radii.

S1, an ordered state, has 25 atoms in the cell that was calculated.
Its relaxation, from the learned potential's structure, with the volume in Å³/atom, the pressure in GPa, the largest force in eV/Å and the energy in meV/atom above the last step's:
11.638 -0.84 0.220 +1.53
11.563 +0.15 0.262 +0.58
11.551 +0.15 0.142 +0.47
11.581 -0.11 0.135 +0.19
11.572 +0.04 0.036 0.00
Relaxed:
P-1; a 5.113, b 6.484, c 9.891, α 100.4, β 100.1, γ 111.5
Y 2i 0.376 0.227 0.058
V 2i 0.093 0.834 0.693
V 2i 0.833 0.299 0.820
Cu 2i 0.295 0.369 0.642
Cu 1f 0.500 0.000 0.500
O 2i 0.703 0.328 0.286
O 2i 0.711 0.936 0.373
O 2i 0.975 0.065 0.148
O 2i 0.809 0.570 0.079
O 2i 0.845 0.174 0.655
O 2i 0.332 0.519 0.208
O 2i 0.207 0.330 0.437
O 2i 0.628 0.116 0.905
Y has 8 O at 2.29–2.44 Å; V has 4 O at 1.65–1.77 Å; Cu has 4 or 5 O at 1.88–2.22 Å.
By those neighbours, the Y polyhedra share edges with one another and form sheets; no two V share an anion; the Cu polyhedra share corners with one another and form chains. All the bonds between cations and anions together form a three-dimensional network.

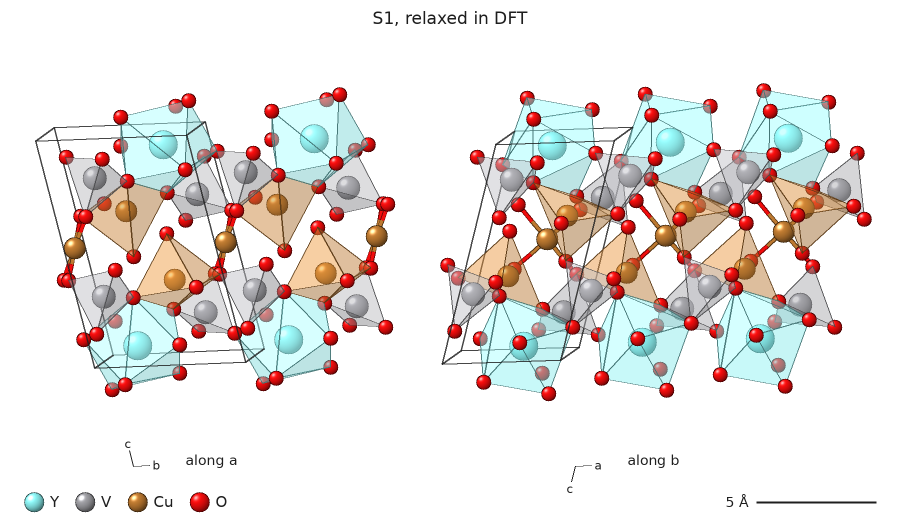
S1, relaxed in DFT, seen along a (left) and along b (right), with its conventional cell outlined. Polyhedra are drawn round Y, V and Cu where four to nine neighbours enclose it.

Volume 11.57 Å³/atom. Energy +0.8 meV/atom above DFT's lowest, where the learned potential had 0.0 above its own lowest of these.
On the final k-mesh, 5×4×3, the largest force is 0.037 eV/Å.
The gap is 0.76 eV, and the smallest direct one 1.14 eV.
The valence top lies at T in the up spin, and is 51% O p, 39% Cu d and 8% V d. Its inverse masses along x, y and z are 0.51, 0.04 and 0.50 per electron mass.
The conduction bottom lies at T in the down spin, and is 62% Cu d, 18% O p and 16% V d. Its inverse masses along x, y and z are 0.16, 0.14 and 0.13 per electron mass.
The net moment's size is 3.00 μB for the 25 atoms, with O 0.00 to 0.13 and Cu 0.60 to 0.66 in the atoms' spheres.
The relaxation and the bands in r²SCAN+rVV10 took 5172 s on 16 CPU cores (Intel(R) Xeon(R) Processor).
The bands nearest the valence top, in eV from it, for the up spin:
Γ: -1.34 -1.28 -1.22 -1.02 -1.00 -0.89 -0.73 0.00 2.28 2.38 2.53 2.70 2.80 2.87 2.96 3.04
X: -1.49 -1.34 -1.28 -1.04 -0.93 -0.88 -0.80 -0.45 2.42 2.44 2.71 2.73 2.74 2.84 2.91 3.00
Y: -1.41 -1.33 -1.15 -1.06 -0.94 -0.80 -0.69 -0.06 2.23 2.47 2.60 2.61 2.78 2.95 2.96 3.00
Z: -1.34 -1.27 -1.20 -1.19 -0.93 -0.81 -0.72 -0.10 2.38 2.42 2.62 2.62 2.64 2.66 2.86 2.93
R: -1.36 -1.36 -1.25 -1.00 -0.91 -0.77 -0.75 -0.23 2.43 2.55 2.59 2.71 2.74 2.90 2.91 2.95
T: -1.32 -1.23 -1.21 -0.98 -0.97 -0.86 -0.83 0.00 2.34 2.43 2.54 2.61 2.66 2.73 2.87 2.96
U: -1.37 -1.33 -1.23 -1.03 -1.02 -0.86 -0.72 -0.27 2.40 2.43 2.67 2.71 2.87 2.87 2.93 2.94
V: -1.41 -1.33 -1.25 -1.13 -0.94 -0.81 -0.77 -0.47 2.46 2.48 2.64 2.71 2.75 2.83 2.91 3.05
0.5 of the way from Γ to X: -1.39 -1.33 -1.16 -1.04 -0.99 -0.90 -0.80 -0.22 2.38 2.45 2.59 2.67 2.70 2.87 2.96 2.99
0.5 of the way from Y to Γ: -1.43 -1.30 -1.17 -1.06 -0.92 -0.88 -0.71 -0.03 2.25 2.43 2.55 2.67 2.78 2.91 2.97 3.01
0.5 of the way from Γ to Z: -1.34 -1.27 -1.21 -1.15 -0.90 -0.83 -0.76 -0.04 2.32 2.41 2.51 2.68 2.72 2.80 2.93 2.95
0.5 of the way from R to Γ: -1.35 -1.29 -1.15 -0.98 -0.92 -0.91 -0.75 -0.14 2.36 2.48 2.59 2.68 2.71 2.90 2.94 2.98
0.5 of the way from Γ to T: -1.38 -1.31 -1.19 -1.01 -0.95 -0.90 -0.76 0.00 2.30 2.43 2.50 2.67 2.69 2.85 2.91 2.98
0.5 of the way from U to Γ: -1.35 -1.32 -1.18 -1.10 -0.92 -0.84 -0.78 -0.16 2.41 2.42 2.61 2.67 2.73 2.89 2.96 2.99
0.5 of the way from Γ to V: -1.40 -1.30 -1.16 -1.10 -0.93 -0.83 -0.78 -0.24 2.36 2.48 2.60 2.65 2.70 2.88 2.93 3.02
The bands nearest the valence top, in eV from it, for the down spin:
Γ: -1.20 -1.11 -1.05 -1.01 -0.97 -0.73 -0.49 -0.48 0.85 0.98 1.42 2.36 2.47 2.59 2.77 2.98
X: -1.40 -1.31 -1.21 -1.05 -0.92 -0.70 -0.48 -0.33 0.81 0.88 1.25 2.48 2.50 2.80 2.81 2.84
Y: -1.28 -1.20 -1.09 -0.90 -0.89 -0.76 -0.57 -0.37 0.85 1.00 1.41 2.32 2.55 2.66 2.67 2.92
Z: -1.29 -1.16 -1.14 -1.04 -0.79 -0.70 -0.61 -0.35 0.80 0.88 1.31 2.48 2.50 2.70 2.71 2.75
R: -1.30 -1.20 -1.07 -0.99 -0.92 -0.74 -0.50 -0.31 0.90 0.90 1.35 2.50 2.63 2.67 2.86 2.86
T: -1.29 -1.29 -1.18 -0.93 -0.84 -0.79 -0.46 -0.39 0.76 0.88 1.40 2.47 2.51 2.60 2.67 2.77
U: -1.23 -1.17 -1.10 -1.00 -0.89 -0.66 -0.48 -0.47 0.91 0.93 1.36 2.49 2.52 2.74 2.82 2.98
V: -1.41 -1.26 -1.22 -1.03 -0.89 -0.77 -0.41 -0.34 0.83 0.85 1.25 2.52 2.54 2.73 2.78 2.89
0.5 of the way from Γ to X: -1.31 -1.28 -1.11 -0.99 -0.94 -0.69 -0.49 -0.41 0.84 0.91 1.33 2.45 2.53 2.66 2.74 2.82
0.5 of the way from Y to Γ: -1.27 -1.19 -1.06 -0.93 -0.93 -0.74 -0.55 -0.40 0.85 0.99 1.42 2.33 2.51 2.61 2.74 2.94
0.5 of the way from Γ to Z: -1.27 -1.20 -1.07 -1.03 -0.89 -0.71 -0.58 -0.38 0.81 0.94 1.37 2.41 2.49 2.60 2.76 2.85
0.5 of the way from R to Γ: -1.23 -1.17 -1.10 -1.00 -0.93 -0.68 -0.48 -0.36 0.85 0.96 1.39 2.45 2.57 2.65 2.74 2.88
0.5 of the way from Γ to T: -1.28 -1.25 -1.10 -0.97 -0.91 -0.75 -0.48 -0.42 0.80 0.94 1.42 2.39 2.51 2.56 2.74 2.83
0.5 of the way from U to Γ: -1.26 -1.16 -1.10 -1.00 -0.89 -0.64 -0.56 -0.37 0.87 0.96 1.37 2.50 2.51 2.69 2.73 2.89
0.5 of the way from Γ to V: -1.28 -1.21 -1.15 -1.01 -0.92 -0.70 -0.47 -0.38 0.83 0.91 1.33 2.44 2.55 2.68 2.71 2.81
The density of states per eV and atom, smeared by 0.1 eV, against the energy in eV from the valence top. An orbital's share counts only what lies in the atoms' spheres. Energies with no states are left out. Columns: total, O p, V d, Cu d, Y d, up, down.
-6.6: 0.01 0.01 0.00 0.00 0.00 0.01 0.00
-6.4: 0.16 0.07 0.01 0.03 0.00 0.15 0.01
-6.2: 0.29 0.14 0.02 0.04 0.00 0.20 0.09
-6.0: 0.54 0.25 0.05 0.09 0.00 0.34 0.20
-5.8: 0.56 0.25 0.06 0.09 0.00 0.31 0.26
-5.6: 0.65 0.30 0.08 0.10 0.01 0.41 0.24
-5.4: 0.71 0.35 0.09 0.06 0.01 0.37 0.34
-5.2: 0.86 0.43 0.11 0.07 0.01 0.40 0.45
-5.0: 1.08 0.54 0.14 0.09 0.02 0.49 0.59
-4.8: 1.09 0.55 0.14 0.10 0.02 0.50 0.59
-4.6: 0.95 0.48 0.12 0.09 0.02 0.47 0.49
-4.4: 0.96 0.49 0.11 0.09 0.02 0.44 0.52
-4.2: 0.86 0.45 0.10 0.08 0.02 0.40 0.46
-4.0: 0.82 0.44 0.09 0.08 0.02 0.41 0.41
-3.8: 0.96 0.52 0.10 0.09 0.02 0.51 0.45
-3.6: 0.97 0.54 0.09 0.10 0.02 0.47 0.51
-3.4: 0.92 0.50 0.07 0.11 0.02 0.46 0.46
-3.2: 0.84 0.45 0.06 0.14 0.01 0.44 0.41
-3.0: 0.81 0.41 0.04 0.16 0.01 0.41 0.40
-2.8: 0.88 0.43 0.04 0.22 0.01 0.48 0.40
-2.6: 0.93 0.42 0.04 0.29 0.01 0.50 0.43
-2.4: 0.94 0.40 0.03 0.33 0.01 0.54 0.40
-2.2: 0.91 0.41 0.03 0.30 0.01 0.48 0.43
-2.0: 0.98 0.43 0.03 0.34 0.01 0.50 0.47
-1.8: 1.07 0.49 0.03 0.36 0.01 0.54 0.54
-1.6: 1.09 0.53 0.03 0.34 0.01 0.55 0.54
-1.4: 0.94 0.45 0.02 0.32 0.01 0.50 0.44
-1.2: 0.80 0.35 0.02 0.31 0.00 0.36 0.44
-1.0: 0.67 0.27 0.02 0.29 0.00 0.34 0.33
-0.8: 0.62 0.24 0.02 0.28 0.00 0.36 0.25
-0.6: 0.25 0.08 0.01 0.14 0.00 0.06 0.20
-0.4: 0.29 0.09 0.01 0.16 0.00 0.05 0.24
-0.2: 0.13 0.05 0.01 0.06 0.00 0.09 0.04
0.0: 0.06 0.02 0.00 0.02 0.00 0.06 0.00
0.6: 0.01 0.00 0.00 0.01 0.00 0.00 0.01
0.8: 0.23 0.04 0.03 0.14 0.00 0.00 0.23
1.0: 0.15 0.03 0.02 0.09 0.00 0.00 0.15
1.2: 0.06 0.01 0.01 0.03 0.00 0.00 0.06
1.4: 0.13 0.03 0.03 0.06 0.00 0.00 0.13
1.6: 0.01 0.00 0.00 0.00 0.00 0.00 0.01
2.2: 0.06 0.01 0.04 0.00 0.00 0.05 0.01
2.4: 0.49 0.07 0.33 0.00 0.01 0.30 0.19
2.6: 0.82 0.13 0.55 0.01 0.02 0.44 0.38
2.8: 0.92 0.16 0.60 0.01 0.02 0.48 0.44
3.0: 0.67 0.14 0.43 0.02 0.01 0.31 0.36
3.2: 0.21 0.05 0.12 0.02 0.00 0.02 0.19
3.4: 0.07 0.01 0.04 0.00 0.00 0.03 0.04
3.6: 0.41 0.06 0.24 0.00 0.02 0.25 0.17
3.8: 0.73 0.11 0.42 0.01 0.04 0.37 0.36
4.0: 0.67 0.12 0.38 0.01 0.02 0.35 0.32
4.2: 0.80 0.16 0.46 0.01 0.02 0.43 0.37
4.4: 0.69 0.14 0.38 0.01 0.02 0.32 0.36
4.6: 0.73 0.15 0.40 0.01 0.02 0.35 0.38
4.8: 0.59 0.13 0.32 0.01 0.02 0.26 0.33
5.0: 0.15 0.03 0.08 0.00 0.00 0.05 0.10
5.6: 0.01 0.00 0.00 0.00 0.00 0.01 0.00
5.8: 0.06 0.01 0.01 0.00 0.02 0.04 0.03
6.0: 0.34 0.04 0.02 0.00 0.19 0.18 0.17
6.2: 0.43 0.05 0.02 0.00 0.25 0.21 0.22
6.4: 0.09 0.01 0.00 0.00 0.04 0.04 0.05
6.6: 0.05 0.01 0.00 0.00 0.01 0.03 0.02
6.8: 0.17 0.03 0.01 0.00 0.05 0.09 0.08
7.0: 0.39 0.05 0.01 0.00 0.20 0.20 0.20
7.2: 0.31 0.04 0.01 0.00 0.16 0.15 0.16
7.4: 0.19 0.03 0.01 0.00 0.07 0.09 0.10
7.6: 0.20 0.03 0.01 0.00 0.06 0.10 0.10
7.8: 0.33 0.04 0.01 0.00 0.15 0.16 0.17

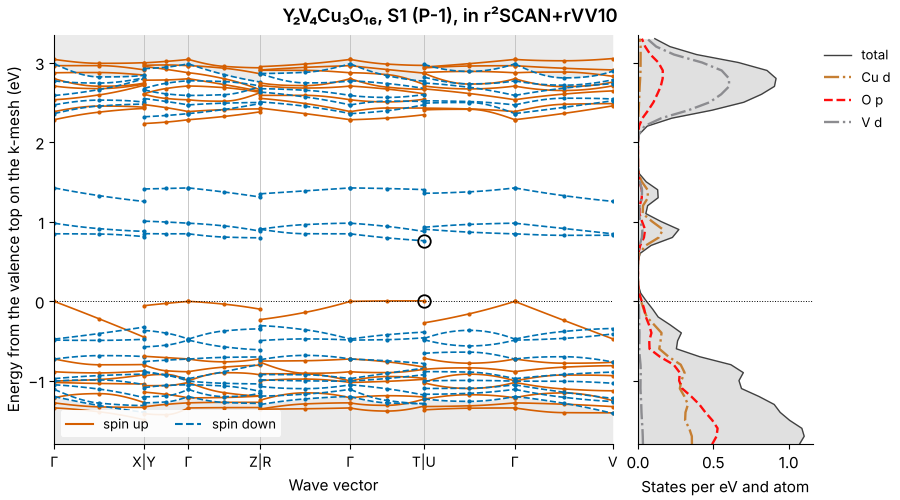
Bands and density of states of S1, in its cell of 25 atoms. The gap is 0.76 eV and between opposite spins. The valence top lies at T with most weight on O p, and the conduction bottom at T with most on Cu d. Dots are calculated levels and lines join them in order of energy; only 16 bands round the valence top were kept for each spin, and any others lie in the grey areas. Rings mark the band edges.

S155, an ordered state, has 50 atoms in the cell that was calculated.
Its relaxation, from the learned potential's structure, with the volume in Å³/atom, the pressure in GPa, the largest force in eV/Å and the energy in meV/atom above the last step's:
12.373 -0.89 0.260 +1.26
12.259 -0.04 0.168 +0.09
12.251 +0.20 0.059 +0.04
12.266 -0.07 0.009 0.00
Relaxed:
P-1; a 5.146, b 6.245, c 20.318, α 87.1, β 87.9, γ 70.1
Y 2i 0.666 0.589 0.302
Y 2i 0.789 0.082 0.201
V 2i 0.258 0.239 0.082
V 2i 0.199 0.445 0.426
V 2i 0.434 0.674 0.157
V 2i 0.038 0.996 0.341
Cu 2i 0.914 0.833 0.061
Cu 1b 0.000 0.000 0.500
Cu 2i 0.561 0.853 0.441
Cu 1e 0.500 0.500 0.000
O 2i 0.850 0.568 0.406
O 2i 0.281 0.159 0.472
O 2i 0.382 0.421 0.355
O 2i 0.947 0.820 0.291
O 2i 0.602 0.632 0.083
O 2i 0.179 0.517 0.046
O 2i 0.389 0.898 0.356
O 2i 0.266 0.637 0.468
O 2i 0.081 0.244 0.152
O 2i 0.532 0.841 0.209
O 2i 0.858 0.045 0.413
O 2i 0.505 0.438 0.209
O 2i 0.952 0.234 0.290
O 2i 0.614 0.114 0.096
O 2i 0.081 0.789 0.146
O 2i 0.826 0.921 0.973
Y has 7 O at 2.22–2.44 Å; V has 4 O at 1.65–1.90 Å; Cu has 4 or 5 O at 1.85–2.28 Å (uncounted ones from 2.33).
By those neighbours, the Y polyhedra share edges with one another and form chains; no two V share an anion; the Cu polyhedra share corners and edges with one another and form isolated groups and chains. All the bonds between cations and anions together form a three-dimensional network.

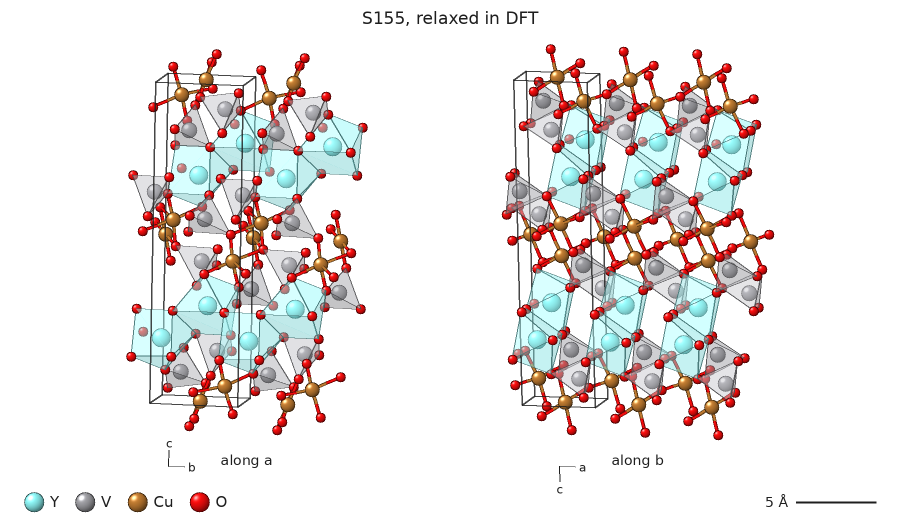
S155, relaxed in DFT, seen along a (left) and along b (right), with its conventional cell outlined. Polyhedra are drawn round Y and V.

Volume 12.27 Å³/atom. Energy +45.2 meV/atom above DFT's lowest, where the learned potential had +36.1 above its own lowest of these.
On the final k-mesh, 5×4×1, the largest force is 0.011 eV/Å.
The gap is 0.85 eV, and direct to within 0.005 eV.
The valence top lies at k = (0.400, 0.000, 0.000) in the calculated cell's axes in the down spin, and is 62% Cu d, 30% O p and 5% V d. Its inverse masses along x, y and z are 0.36, 0.10 and 0.05 per electron mass.
The conduction bottom lies at k = (-0.400, 0.250, 0.000) in the calculated cell's axes in the down spin, and is 68% Cu d, 14% O p and 14% V d. Its inverse masses along x, y and z are 0.04, 0.03 and 0.00 per electron mass.
The net moment's size is 6.00 μB for the 50 atoms, with O 0.00 to 0.22 and Cu 0.60 to 0.66 in the atoms' spheres.
The relaxation and the bands in r²SCAN+rVV10 took 9006 s on 16 CPU cores (AMD EPYC).
The density of states per eV and atom, smeared by 0.1 eV, against the energy in eV from the valence top. An orbital's share counts only what lies in the atoms' spheres. Energies with no states are left out. Columns: total, O p, V d, Cu d, Y d, up, down.
-6.4: 0.05 0.02 0.00 0.01 0.00 0.05 0.00
-6.2: 0.18 0.08 0.01 0.04 0.00 0.17 0.01
-6.0: 0.35 0.16 0.03 0.05 0.00 0.22 0.13
-5.8: 0.46 0.21 0.04 0.07 0.00 0.22 0.23
-5.6: 0.53 0.23 0.05 0.11 0.00 0.33 0.20
-5.4: 0.58 0.27 0.06 0.09 0.01 0.40 0.18
-5.2: 0.76 0.37 0.10 0.07 0.01 0.40 0.36
-5.0: 1.02 0.51 0.14 0.07 0.02 0.50 0.53
-4.8: 1.21 0.61 0.16 0.08 0.03 0.56 0.65
-4.6: 1.03 0.52 0.13 0.08 0.03 0.47 0.56
-4.4: 0.96 0.49 0.12 0.08 0.02 0.45 0.51
-4.2: 0.92 0.47 0.12 0.09 0.02 0.45 0.47
-4.0: 0.95 0.50 0.11 0.09 0.02 0.47 0.48
-3.8: 0.96 0.51 0.11 0.09 0.02 0.48 0.47
-3.6: 0.99 0.55 0.10 0.09 0.02 0.48 0.51
-3.4: 0.94 0.52 0.08 0.09 0.01 0.45 0.49
-3.2: 0.77 0.41 0.05 0.11 0.01 0.40 0.37
-3.0: 0.81 0.42 0.05 0.15 0.01 0.43 0.38
-2.8: 0.87 0.44 0.04 0.19 0.01 0.45 0.42
-2.6: 0.94 0.45 0.04 0.24 0.01 0.52 0.42
-2.4: 1.10 0.52 0.04 0.31 0.01 0.60 0.50
-2.2: 1.15 0.54 0.04 0.34 0.01 0.59 0.56
-2.0: 1.12 0.53 0.03 0.35 0.01 0.61 0.52
-1.8: 1.09 0.51 0.03 0.35 0.01 0.55 0.54
-1.6: 1.07 0.49 0.03 0.37 0.01 0.56 0.52
-1.4: 0.95 0.41 0.02 0.37 0.01 0.47 0.48
-1.2: 0.69 0.26 0.02 0.32 0.00 0.26 0.42
-1.0: 0.59 0.19 0.02 0.31 0.00 0.23 0.37
-0.8: 0.53 0.20 0.01 0.25 0.00 0.33 0.20
-0.6: 0.32 0.14 0.01 0.13 0.00 0.30 0.02
-0.4: 0.28 0.09 0.01 0.14 0.00 0.15 0.13
-0.2: 0.33 0.09 0.01 0.19 0.00 0.06 0.27
0.0: 0.10 0.03 0.00 0.06 0.00 0.00 0.10
0.8: 0.08 0.01 0.01 0.05 0.00 0.00 0.08
1.0: 0.15 0.02 0.02 0.09 0.00 0.00 0.15
1.2: 0.19 0.04 0.02 0.12 0.00 0.00 0.19
1.4: 0.16 0.04 0.01 0.10 0.00 0.00 0.16
1.6: 0.02 0.00 0.00 0.01 0.00 0.00 0.02
2.4: 0.11 0.02 0.07 0.00 0.00 0.07 0.04
2.6: 0.75 0.12 0.50 0.01 0.02 0.42 0.33
2.8: 0.71 0.12 0.48 0.01 0.01 0.31 0.40
3.0: 0.46 0.08 0.30 0.00 0.01 0.27 0.19
3.2: 0.84 0.16 0.54 0.01 0.01 0.44 0.41
3.4: 0.35 0.07 0.21 0.01 0.01 0.12 0.23
3.6: 0.26 0.04 0.14 0.00 0.01 0.16 0.10
3.8: 0.46 0.08 0.26 0.01 0.01 0.23 0.23
4.0: 0.55 0.10 0.30 0.01 0.02 0.29 0.26
4.2: 0.85 0.16 0.45 0.01 0.04 0.42 0.42
4.4: 0.80 0.16 0.43 0.01 0.03 0.40 0.41
4.6: 0.68 0.14 0.37 0.01 0.02 0.34 0.34
4.8: 0.62 0.13 0.33 0.01 0.02 0.30 0.33
5.0: 0.36 0.08 0.19 0.01 0.01 0.15 0.21
5.2: 0.19 0.04 0.10 0.00 0.01 0.08 0.11
5.4: 0.03 0.01 0.01 0.00 0.00 0.01 0.02
5.6: 0.05 0.01 0.00 0.00 0.01 0.03 0.02
5.8: 0.21 0.02 0.01 0.00 0.11 0.11 0.10
6.0: 0.40 0.04 0.03 0.00 0.22 0.20 0.20
6.2: 0.36 0.04 0.03 0.00 0.20 0.18 0.18
6.4: 0.33 0.04 0.02 0.00 0.16 0.17 0.16
6.6: 0.30 0.05 0.02 0.00 0.14 0.15 0.16
6.8: 0.11 0.02 0.01 0.00 0.03 0.06 0.05
7.0: 0.12 0.02 0.00 0.00 0.05 0.06 0.06
7.2: 0.27 0.03 0.01 0.00 0.15 0.14 0.13

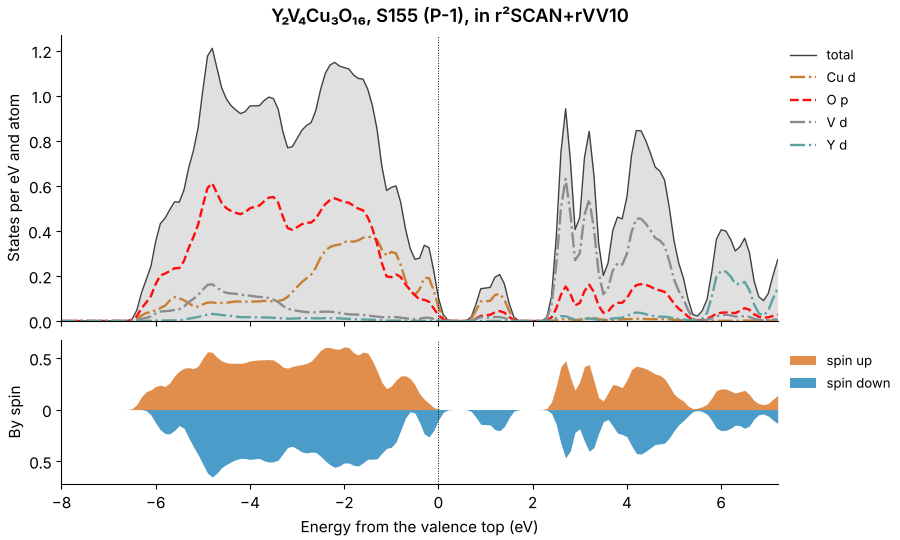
Density of states of S155, smeared by 0.1 eV. The gap on the k-mesh is 0.85 eV. The valence top has most weight on Cu d, and the conduction bottom on Cu d. No bands along a path were calculated for this cell of 50 atoms.

S2, an ordered state, has 25 atoms in the cell that was calculated.
Its relaxation, from the learned potential's structure, with the volume in Å³/atom, the pressure in GPa, the largest force in eV/Å and the energy in meV/atom above the last step's:
12.255 -0.83 0.184 +0.92
12.161 -0.14 0.076 +0.43
12.177 +0.61 0.093 +0.32
12.204 -0.21 0.027 0.00
12.177 +0.12 0.010 0.00
Relaxed:
P-1; a 5.641, b 6.192, c 9.225, α 92.1, β 97.3, γ 107.2
Y 2i 0.710 0.312 0.068
V 2i 0.472 0.442 0.675
V 2i 0.884 0.075 0.811
Cu 1f 0.500 0.000 0.500
Cu 1g 0.000 0.500 0.500
Cu 1b 0.000 0.000 0.500
O 2i 0.734 0.559 0.599
O 2i 0.330 0.155 0.614
O 2i 0.455 0.542 0.139
O 2i 0.942 0.097 0.165
O 2i 0.262 0.600 0.667
O 2i 0.818 0.118 0.621
O 2i 0.615 0.981 0.885
O 2i 0.015 0.334 0.906
Y has 8 O at 2.26–2.49 Å; V has 4 O at 1.65–1.79 Å; Cu has 4 O at 1.87–1.97 Å.
By those neighbours, the Y polyhedra share edges with one another and form sheets; no two V share an anion; the Cu polyhedra share edges with one another and form isolated groups and chains. All the bonds between cations and anions together form a three-dimensional network.

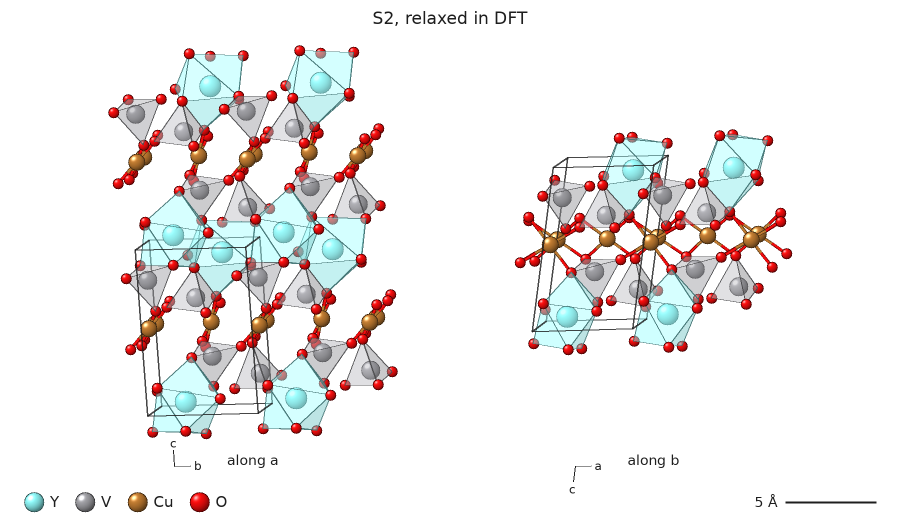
S2, relaxed in DFT, seen along a (left) and along b (right), with its conventional cell outlined. Polyhedra are drawn round Y and V.

Volume 12.18 Å³/atom. Energy +6.3 meV/atom above DFT's lowest, where the learned potential had +1.0 above its own lowest of these.
On the final k-mesh, 5×4×3, the largest force is 0.008 eV/Å.
The gap is 0.66 eV, and the smallest direct one 1.33 eV.
The valence top lies at Γ in the up spin, and is 56% O p and 40% Cu d. Its inverse masses along x, y and z are 1.18, 0.32 and 0.08 per electron mass.
The conduction bottom lies at Γ in the down spin, and is 61% Cu d, 24% V d and 11% O p. Its inverse masses along x, y and z are 0.59, 0.40 and 0.14 per electron mass.
The net moment's size is 3.00 μB for the 25 atoms, with O 0.00 to 0.14, V 0.01 to 0.06 and Cu 0.62 to 0.64 in the atoms' spheres.
The relaxation and the bands in r²SCAN+rVV10 took 4473 s on 16 CPU cores (AMD EPYC).
The bands nearest the valence top, in eV from it, for the up spin:
Γ: -1.46 -1.31 -1.24 -1.06 -1.05 -1.01 -0.52 0.00 2.28 2.50 2.62 2.86 2.93 2.98 3.02 3.12
X: -1.43 -1.33 -1.28 -1.16 -1.04 -0.91 -0.55 -0.02 2.30 2.55 2.66 2.78 2.92 2.96 3.06 3.10
Y: -1.50 -1.37 -1.28 -1.21 -1.18 -0.95 -0.50 -0.14 2.54 2.55 2.77 2.78 2.88 2.95 3.01 3.10
Z: -1.40 -1.37 -1.35 -1.25 -1.22 -0.84 -0.78 -0.59 2.52 2.61 2.81 2.83 2.88 2.89 3.00 3.14
R_2: -1.54 -1.44 -1.27 -1.27 -1.11 -0.92 -0.84 -0.58 2.54 2.57 2.78 2.92 2.96 3.00 3.08 3.09
T_2: -1.53 -1.38 -1.38 -1.37 -1.13 -0.85 -0.78 -0.52 2.53 2.57 2.81 2.89 2.93 3.04 3.08 3.11
U_2: -1.43 -1.39 -1.31 -1.31 -1.10 -0.91 -0.81 -0.67 2.49 2.61 2.79 2.82 2.85 2.99 3.02 3.14
V_2: -1.52 -1.40 -1.31 -1.14 -1.12 -0.88 -0.52 -0.16 2.56 2.62 2.70 2.74 2.86 2.99 3.03 3.08
0.5 of the way from Γ to X: -1.50 -1.30 -1.26 -1.12 -1.04 -0.96 -0.53 -0.01 2.29 2.53 2.63 2.83 2.92 2.97 3.04 3.11
0.5 of the way from Y to Γ: -1.46 -1.36 -1.27 -1.16 -1.07 -1.00 -0.51 -0.07 2.40 2.54 2.67 2.86 2.90 2.96 3.05 3.08
0.5 of the way from Γ to Z: -1.43 -1.35 -1.30 -1.16 -1.12 -0.93 -0.66 -0.31 2.47 2.51 2.63 2.85 2.91 2.95 3.03 3.12
0.5 of the way from R_2 to Γ: -1.45 -1.40 -1.31 -1.19 -1.11 -1.00 -0.64 -0.30 2.44 2.59 2.66 2.83 2.91 2.96 3.09 3.12
0.5 of the way from Γ to T_2: -1.45 -1.34 -1.32 -1.22 -1.13 -0.95 -0.61 -0.29 2.49 2.52 2.63 2.87 2.94 2.95 3.08 3.12
0.5 of the way from U_2 to Γ: -1.47 -1.41 -1.29 -1.17 -1.06 -0.97 -0.67 -0.32 2.39 2.59 2.65 2.84 2.89 2.95 3.05 3.11
0.5 of the way from Γ to V_2: -1.46 -1.30 -1.28 -1.22 -1.05 -0.95 -0.52 -0.08 2.37 2.57 2.70 2.83 2.90 2.99 3.03 3.06
The bands nearest the valence top, in eV from it, for the down spin:
Γ: -1.48 -1.37 -1.35 -1.11 -1.01 -0.90 -0.74 -0.67 0.66 1.33 1.74 2.31 2.69 2.71 2.97 2.99
X: -1.42 -1.35 -1.27 -1.22 -1.14 -0.88 -0.76 -0.65 0.69 1.33 1.72 2.43 2.59 2.77 2.92 2.98
Y: -1.41 -1.37 -1.20 -1.17 -1.09 -0.99 -0.94 -0.87 0.87 1.38 1.51 2.64 2.65 2.89 2.90 2.97
Z: -1.34 -1.30 -1.22 -1.21 -1.17 -1.01 -0.98 -0.82 1.00 1.14 1.27 2.66 2.70 2.89 2.93 2.96
R_2: -1.41 -1.39 -1.22 -1.18 -1.13 -1.12 -0.90 -0.86 1.01 1.05 1.27 2.67 2.69 2.85 3.01 3.06
T_2: -1.40 -1.30 -1.25 -1.20 -1.14 -1.11 -0.90 -0.88 1.05 1.08 1.30 2.67 2.67 2.96 2.97 2.99
U_2: -1.29 -1.27 -1.26 -1.20 -1.10 -1.08 -0.96 -0.81 0.94 1.13 1.23 2.61 2.71 2.85 2.87 2.95
V_2: -1.36 -1.25 -1.21 -1.19 -1.09 -0.96 -0.92 -0.85 0.90 1.36 1.47 2.64 2.70 2.80 2.90 2.94
0.5 of the way from Γ to X: -1.44 -1.38 -1.34 -1.14 -1.07 -0.88 -0.75 -0.67 0.68 1.33 1.73 2.36 2.63 2.75 2.95 2.99
0.5 of the way from Y to Γ: -1.42 -1.36 -1.29 -1.18 -1.05 -0.95 -0.80 -0.78 0.76 1.36 1.63 2.44 2.72 2.77 2.97 2.98
0.5 of the way from Γ to Z: -1.41 -1.34 -1.19 -1.16 -1.10 -1.00 -0.85 -0.74 0.83 1.22 1.51 2.52 2.68 2.74 2.94 2.99
0.5 of the way from R_2 to Γ: -1.44 -1.37 -1.27 -1.18 -1.11 -0.96 -0.88 -0.77 0.82 1.22 1.50 2.54 2.69 2.79 2.92 2.97
0.5 of the way from Γ to T_2: -1.43 -1.32 -1.20 -1.18 -1.10 -0.98 -0.89 -0.77 0.85 1.22 1.51 2.54 2.71 2.76 2.96 2.99
0.5 of the way from U_2 to Γ: -1.46 -1.41 -1.17 -1.17 -1.08 -1.00 -0.85 -0.74 0.80 1.21 1.51 2.46 2.69 2.81 2.93 2.95
0.5 of the way from Γ to V_2: -1.42 -1.38 -1.27 -1.13 -1.09 -0.95 -0.80 -0.76 0.77 1.34 1.61 2.42 2.71 2.83 2.96 2.97
The density of states per eV and atom, smeared by 0.1 eV, against the energy in eV from the valence top. An orbital's share counts only what lies in the atoms' spheres. Energies with no states are left out. Columns: total, O p, V d, Cu d, Y d, up, down.
-6.8: 0.04 0.02 0.00 0.01 0.00 0.04 0.00
-6.6: 0.17 0.08 0.01 0.03 0.00 0.14 0.03
-6.4: 0.28 0.13 0.02 0.05 0.00 0.16 0.12
-6.2: 0.36 0.16 0.03 0.09 0.00 0.23 0.14
-6.0: 0.37 0.15 0.03 0.10 0.00 0.27 0.09
-5.8: 0.47 0.20 0.04 0.11 0.00 0.32 0.15
-5.6: 0.30 0.14 0.03 0.04 0.00 0.20 0.10
-5.4: 0.38 0.19 0.04 0.03 0.00 0.16 0.22
-5.2: 0.82 0.40 0.10 0.08 0.01 0.38 0.44
-5.0: 1.06 0.52 0.14 0.10 0.02 0.50 0.56
-4.8: 1.18 0.59 0.16 0.10 0.03 0.56 0.62
-4.6: 1.17 0.60 0.16 0.10 0.03 0.53 0.64
-4.4: 0.96 0.50 0.13 0.08 0.02 0.44 0.52
-4.2: 0.77 0.40 0.10 0.06 0.02 0.37 0.41
-4.0: 0.78 0.41 0.10 0.06 0.01 0.41 0.37
-3.8: 0.92 0.49 0.12 0.08 0.02 0.46 0.45
-3.6: 0.93 0.50 0.10 0.10 0.02 0.48 0.46
-3.4: 1.00 0.53 0.09 0.12 0.02 0.52 0.47
-3.2: 0.99 0.53 0.08 0.13 0.02 0.50 0.49
-3.0: 0.93 0.47 0.06 0.16 0.01 0.47 0.46
-2.8: 0.92 0.43 0.05 0.24 0.01 0.49 0.44
-2.6: 1.00 0.41 0.04 0.35 0.01 0.60 0.40
-2.4: 1.04 0.41 0.03 0.40 0.01 0.56 0.48
-2.2: 1.08 0.44 0.03 0.42 0.01 0.58 0.50
-2.0: 1.18 0.47 0.03 0.47 0.01 0.57 0.61
-1.8: 1.13 0.52 0.02 0.37 0.01 0.57 0.55
-1.6: 1.03 0.52 0.02 0.29 0.01 0.51 0.52
-1.4: 1.02 0.50 0.02 0.32 0.00 0.50 0.52
-1.2: 0.92 0.44 0.02 0.31 0.00 0.37 0.55
-1.0: 0.59 0.27 0.01 0.22 0.00 0.21 0.38
-0.8: 0.43 0.17 0.01 0.18 0.00 0.17 0.26
-0.6: 0.20 0.09 0.01 0.08 0.00 0.16 0.04
-0.4: 0.08 0.04 0.00 0.03 0.00 0.08 0.00
-0.2: 0.06 0.03 0.00 0.02 0.00 0.06 0.00
0.0: 0.03 0.01 0.00 0.01 0.00 0.03 0.00
0.6: 0.02 0.00 0.00 0.01 0.00 0.00 0.02
0.8: 0.08 0.01 0.01 0.05 0.00 0.00 0.08
1.0: 0.12 0.02 0.02 0.07 0.00 0.00 0.12
1.2: 0.17 0.03 0.02 0.10 0.00 0.00 0.17
1.4: 0.14 0.03 0.02 0.08 0.00 0.00 0.14
1.6: 0.06 0.02 0.01 0.03 0.00 0.00 0.06
1.8: 0.01 0.00 0.00 0.01 0.00 0.00 0.01
2.2: 0.02 0.00 0.01 0.00 0.00 0.01 0.00
2.4: 0.19 0.02 0.13 0.00 0.00 0.14 0.05
2.6: 0.56 0.08 0.38 0.01 0.01 0.32 0.24
2.8: 0.80 0.14 0.53 0.01 0.01 0.42 0.38
3.0: 1.10 0.21 0.72 0.01 0.02 0.53 0.56
3.2: 0.48 0.10 0.30 0.01 0.01 0.17 0.32
3.4: 0.05 0.01 0.03 0.00 0.00 0.01 0.04
3.6: 0.15 0.02 0.09 0.00 0.00 0.12 0.03
3.8: 0.49 0.07 0.28 0.01 0.01 0.28 0.21
4.0: 0.57 0.10 0.32 0.01 0.01 0.28 0.29
4.2: 0.76 0.14 0.42 0.01 0.02 0.39 0.37
4.4: 0.82 0.16 0.45 0.01 0.03 0.41 0.41
4.6: 0.81 0.17 0.44 0.01 0.04 0.40 0.42
4.8: 0.80 0.17 0.43 0.01 0.03 0.38 0.42
5.0: 0.36 0.08 0.19 0.00 0.01 0.13 0.23
5.2: 0.03 0.01 0.01 0.00 0.00 0.01 0.02
5.4: 0.01 0.00 0.00 0.00 0.00 0.00 0.00
5.6: 0.02 0.00 0.00 0.00 0.00 0.02 0.01
5.8: 0.06 0.01 0.01 0.00 0.00 0.03 0.02
6.0: 0.05 0.01 0.00 0.00 0.00 0.02 0.03
6.2: 0.08 0.01 0.00 0.00 0.03 0.04 0.03
6.4: 0.34 0.04 0.02 0.00 0.17 0.18 0.16
6.6: 0.38 0.05 0.02 0.00 0.20 0.19 0.19
6.8: 0.33 0.04 0.01 0.00 0.17 0.16 0.17
7.0: 0.40 0.04 0.01 0.00 0.22 0.21 0.19
7.2: 0.48 0.05 0.01 0.00 0.24 0.24 0.23
7.4: 0.43 0.05 0.01 0.00 0.20 0.21 0.22

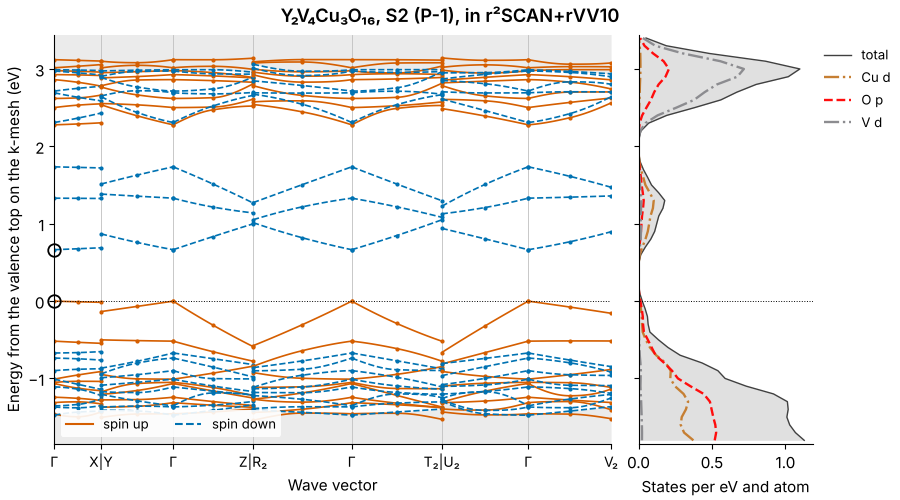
Bands and density of states of S2, in its cell of 25 atoms. The gap is 0.66 eV and between opposite spins. The valence top lies at Γ with most weight on O p, and the conduction bottom at Γ with most on Cu d. Dots are calculated levels and lines join them in order of energy; only 16 bands round the valence top were kept for each spin, and any others lie in the grey areas. Rings mark the band edges.

S3, an ordered state, has 50 atoms in the cell that was calculated.
Its relaxation, from the learned potential's structure, with the volume in Å³/atom, the pressure in GPa, the largest force in eV/Å and the energy in meV/atom above the last step's:
11.639 -0.86 0.240 +1.27
11.567 +0.14 0.245 +0.28
11.562 +0.06 0.128 +0.22
11.577 -0.05 0.119 +0.08
11.573 -0.54 0.067 +0.03
11.531 +0.80 0.118 +0.15
11.557 +0.23 0.019 +0.02
11.560 +0.25 0.012 +0.01
11.571 +0.15 0.024 -0.01
11.590 -0.15 0.024 0.00
Relaxed:
P1; a 5.121, b 6.492, c 18.838, α 86.6, β 87.9, γ 68.0
Y 0.600 0.549 0.720
Y 0.906 0.945 0.778
Y 0.101 0.054 0.220
Y 0.400 0.452 0.280
V 0.503 0.756 0.903
V 0.003 0.737 0.596
V 0.176 0.354 0.839
V 0.328 0.137 0.660
V 0.999 0.263 0.404
V 0.516 0.245 0.097
V 0.673 0.863 0.340
V 0.813 0.638 0.160
Cu 0.715 0.202 0.928
Cu 0.503 0.998 0.500
Cu 0.762 0.305 0.569
Cu 0.227 0.702 0.429
Cu 0.014 0.479 0.001
Cu 0.116 0.847 0.055
O 0.807 0.567 0.606
O 0.778 0.001 0.563
O 0.152 0.756 0.676
O 0.020 0.218 0.710
O 0.276 0.387 0.923
O 0.729 0.494 0.937
O 0.480 0.332 0.646
O 0.238 0.635 0.532
O 0.356 0.735 0.823
O 0.482 0.275 0.789
O 0.238 0.094 0.577
O 0.764 0.365 0.468
O 0.927 0.585 0.798
O 0.577 0.909 0.703
O 0.693 0.931 0.893
O 0.022 0.162 0.853
O 0.320 0.085 0.109
O 0.293 0.501 0.060
O 0.650 0.268 0.178
O 0.501 0.722 0.209
O 0.770 0.901 0.423
O 0.226 0.999 0.437
O 0.953 0.843 0.146
O 0.778 0.124 0.033
O 0.850 0.241 0.325
O 0.978 0.785 0.289
O 0.756 0.576 0.079
O 0.256 0.862 0.964
O 0.423 0.090 0.297
O 0.066 0.421 0.206
O 0.192 0.435 0.393
O 0.524 0.667 0.354
Y has 8 O at 2.29–2.45 Å; V has 4 O at 1.66–1.76 Å; Cu has 4 or 5 O at 1.85–2.21 Å (uncounted ones from 2.31).
By those neighbours, the Y polyhedra share edges with one another and form sheets; no two V share an anion; the Cu polyhedra share corners with one another and form chains and sheets. All the bonds between cations and anions together form a three-dimensional network.

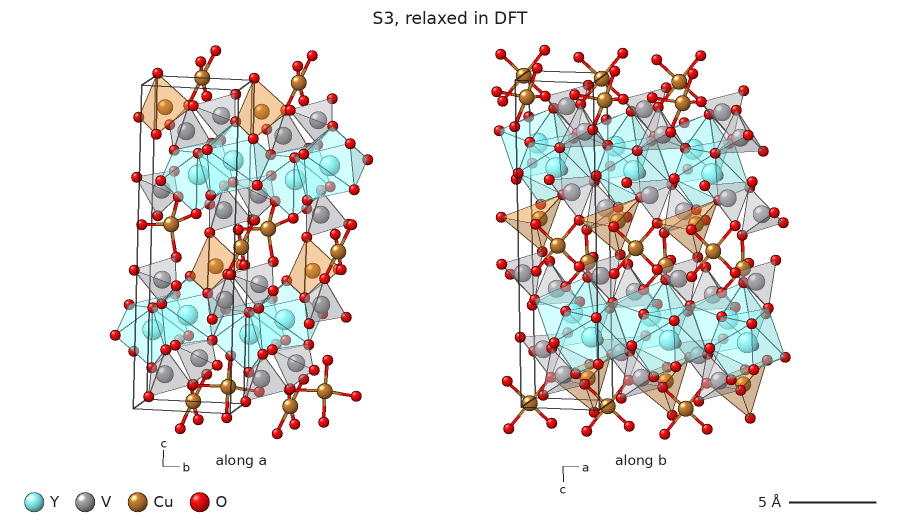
S3, relaxed in DFT, seen along a (left) and along b (right), with its conventional cell outlined. Polyhedra are drawn round Y, V and Cu where four to nine neighbours enclose it.

Volume 11.59 Å³/atom. Energy +0.6 meV/atom above DFT's lowest, where the learned potential had +1.1 above its own lowest of these.
On the final k-mesh, 5×4×2, the largest force is 0.023 eV/Å.
The gap is 0.73 eV, and the smallest direct one 1.10 eV.
The valence top lies at k = (0.000, 0.000, 0.000) in the calculated cell's axes in the up spin, and is 50% O p, 39% Cu d and 8% V d. Its inverse masses along x, y and z are 0.58, 0.04 and 0.10 per electron mass.
The conduction bottom lies at k = (0.200, 0.500, 0.500) in the calculated cell's axes in the down spin, and is 67% Cu d, 18% O p and 11% V d. Its inverse masses along x, y and z are 0.10, 0.17 and 0.02 per electron mass.
The net moment's size is 6.00 μB for the 50 atoms, with O 0.00 to 0.13, V 0.03 to 0.05 and Cu 0.59 to 0.67 in the atoms' spheres.
The relaxation and the bands in r²SCAN+rVV10 took 15857 s on 16 CPU cores (AMD EPYC).
The density of states per eV and atom, smeared by 0.1 eV, against the energy in eV from the valence top. An orbital's share counts only what lies in the atoms' spheres. Energies with no states are left out. Columns: total, O p, V d, Cu d, Y d, up, down.
-6.6: 0.01 0.00 0.00 0.00 0.00 0.01 0.00
-6.4: 0.17 0.08 0.01 0.03 0.00 0.16 0.00
-6.2: 0.32 0.15 0.03 0.05 0.00 0.23 0.09
-6.0: 0.51 0.23 0.05 0.09 0.00 0.31 0.20
-5.8: 0.55 0.25 0.06 0.10 0.00 0.30 0.25
-5.6: 0.58 0.27 0.07 0.08 0.01 0.38 0.21
-5.4: 0.71 0.35 0.09 0.06 0.01 0.37 0.34
-5.2: 0.89 0.44 0.11 0.07 0.01 0.41 0.47
-5.0: 1.04 0.52 0.13 0.09 0.02 0.47 0.57
-4.8: 1.08 0.54 0.14 0.09 0.02 0.49 0.58
-4.6: 0.96 0.49 0.12 0.09 0.02 0.47 0.49
-4.4: 0.93 0.48 0.11 0.09 0.02 0.43 0.50
-4.2: 0.86 0.45 0.10 0.08 0.02 0.41 0.45
-4.0: 0.86 0.45 0.10 0.08 0.02 0.43 0.43
-3.8: 0.95 0.51 0.10 0.10 0.02 0.50 0.45
-3.6: 1.00 0.55 0.09 0.11 0.02 0.50 0.50
-3.4: 0.93 0.50 0.07 0.12 0.02 0.45 0.48
-3.2: 0.85 0.44 0.05 0.14 0.01 0.45 0.40
-3.0: 0.85 0.43 0.04 0.18 0.01 0.44 0.41
-2.8: 0.88 0.42 0.04 0.23 0.01 0.46 0.42
-2.6: 0.90 0.40 0.04 0.28 0.01 0.48 0.43
-2.4: 0.90 0.37 0.03 0.32 0.01 0.51 0.38
-2.2: 0.90 0.39 0.03 0.31 0.01 0.50 0.40
-2.0: 0.97 0.43 0.03 0.33 0.01 0.51 0.46
-1.8: 1.08 0.49 0.03 0.37 0.01 0.54 0.54
-1.6: 1.09 0.51 0.03 0.36 0.01 0.53 0.56
-1.4: 0.98 0.47 0.02 0.32 0.01 0.50 0.47
-1.2: 0.89 0.41 0.02 0.32 0.00 0.43 0.46
-1.0: 0.71 0.31 0.02 0.28 0.00 0.34 0.37
-0.8: 0.57 0.22 0.01 0.26 0.00 0.29 0.29
-0.6: 0.27 0.09 0.01 0.14 0.00 0.09 0.18
-0.4: 0.24 0.08 0.01 0.13 0.00 0.05 0.19
-0.2: 0.12 0.05 0.01 0.05 0.00 0.10 0.03
0.0: 0.05 0.02 0.00 0.02 0.00 0.05 0.00
0.6: 0.03 0.00 0.00 0.02 0.00 0.00 0.03
0.8: 0.19 0.03 0.02 0.11 0.00 0.00 0.19
1.0: 0.17 0.03 0.02 0.10 0.00 0.00 0.17
1.2: 0.08 0.02 0.01 0.04 0.00 0.00 0.08
1.4: 0.13 0.03 0.03 0.06 0.00 0.00 0.13
1.6: 0.01 0.00 0.00 0.00 0.00 0.00 0.01
2.2: 0.07 0.01 0.05 0.00 0.00 0.05 0.02
2.4: 0.42 0.06 0.28 0.00 0.01 0.25 0.16
2.6: 0.83 0.13 0.56 0.01 0.02 0.46 0.37
2.8: 0.96 0.17 0.64 0.01 0.02 0.49 0.47
3.0: 0.66 0.13 0.42 0.02 0.01 0.31 0.35
3.2: 0.22 0.05 0.13 0.02 0.00 0.03 0.20
3.4: 0.08 0.01 0.05 0.00 0.00 0.04 0.05
3.6: 0.38 0.05 0.22 0.00 0.02 0.23 0.15
3.8: 0.68 0.10 0.39 0.01 0.03 0.35 0.33
4.0: 0.73 0.13 0.42 0.01 0.03 0.38 0.35
4.2: 0.79 0.15 0.45 0.01 0.02 0.41 0.38
4.4: 0.72 0.15 0.40 0.01 0.02 0.35 0.37
4.6: 0.74 0.16 0.41 0.01 0.02 0.37 0.38
4.8: 0.57 0.13 0.31 0.01 0.01 0.24 0.33
5.0: 0.14 0.03 0.07 0.00 0.00 0.04 0.10
5.6: 0.01 0.00 0.00 0.00 0.00 0.01 0.00
5.8: 0.08 0.01 0.01 0.00 0.03 0.05 0.03
6.0: 0.28 0.03 0.02 0.00 0.15 0.15 0.14
6.2: 0.39 0.05 0.02 0.00 0.22 0.20 0.20
6.4: 0.18 0.02 0.01 0.00 0.09 0.08 0.09
6.6: 0.07 0.01 0.00 0.00 0.01 0.04 0.03
6.8: 0.15 0.02 0.00 0.00 0.04 0.08 0.07
7.0: 0.30 0.04 0.01 0.00 0.13 0.14 0.15
7.2: 0.34 0.04 0.01 0.00 0.17 0.17 0.17
7.4: 0.22 0.03 0.01 0.00 0.10 0.11 0.11
7.6: 0.18 0.03 0.01 0.00 0.06 0.09 0.09

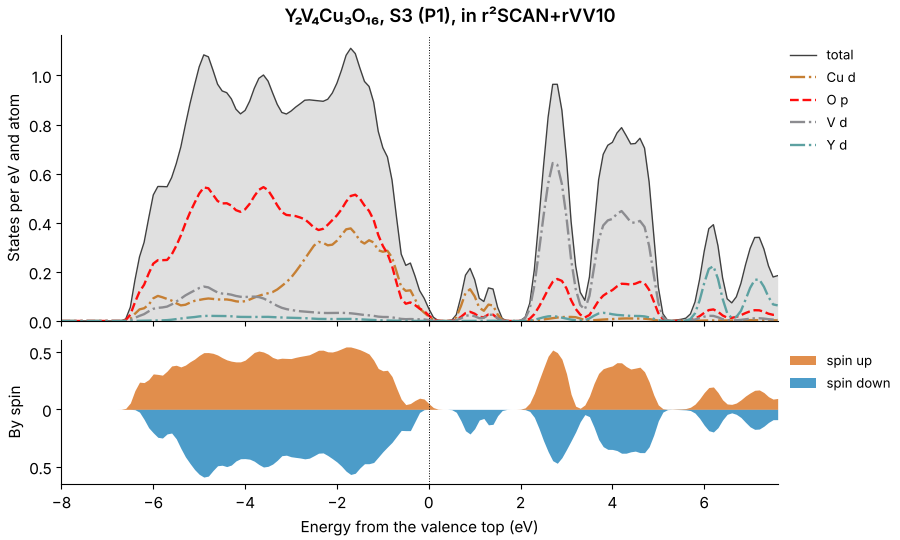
Density of states of S3, smeared by 0.1 eV. The gap on the k-mesh is 0.73 eV. The valence top has most weight on O p, and the conduction bottom on Cu d. No bands along a path were calculated for this cell of 50 atoms.

S4, an ordered state, has 25 atoms in the cell that was calculated.
Its relaxation, from the learned potential's structure, with the volume in Å³/atom, the pressure in GPa, the largest force in eV/Å and the energy in meV/atom above the last step's:
11.652 -0.82 0.230 +0.99
11.587 -0.01 0.172 +0.29
11.564 +0.31 0.203 +0.69
11.586 +0.09 0.072 +0.01
11.595 +0.19 0.026 0.00
Relaxed:
P1; a 5.122, b 6.501, c 9.886, α 99.7, β 99.7, γ 112.5
Y 0.677 0.267 0.478
Y 0.916 0.810 0.358
V 0.379 0.880 0.114
V 0.201 0.200 0.725
V 0.146 0.337 0.240
V 0.465 0.736 0.599
Cu 0.740 0.440 0.030
Cu 0.786 0.020 0.922
Cu 0.013 0.671 0.775
O 0.003 0.366 0.705
O 0.008 0.972 0.795
O 0.269 0.099 0.568
O 0.111 0.609 0.496
O 0.121 0.194 0.077
O 0.566 0.101 0.040
O 0.630 0.557 0.625
O 0.511 0.367 0.848
O 0.327 0.984 0.276
O 0.507 0.469 0.338
O 0.446 0.851 0.766
O 0.055 0.696 0.986
O 0.938 0.163 0.331
O 0.674 0.925 0.516
O 0.589 0.734 0.139
O 0.992 0.527 0.212
Y has 8 O at 2.29–2.44 Å; V has 4 O at 1.66–1.76 Å; Cu has 4 or 5 O at 1.85–2.10 Å.
By those neighbours, the Y polyhedra share edges with one another and form sheets; no two V share an anion; the Cu polyhedra share corners with one another and form sheets. All the bonds between cations and anions together form a three-dimensional network.

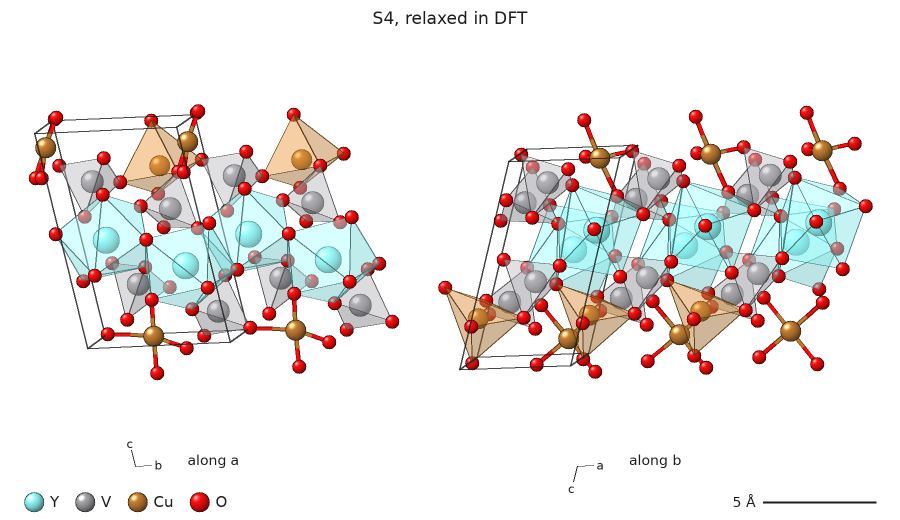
S4, relaxed in DFT, seen along a (left) and along b (right), with its conventional cell outlined. Polyhedra are drawn round Y, V and Cu where four to nine neighbours enclose it.

Volume 11.60 Å³/atom. Energy 0.0 meV/atom above DFT's lowest, where the learned potential had +1.6 above its own lowest of these.
On the final k-mesh, 5×4×3, the largest force is 0.028 eV/Å.
The gap is 0.80 eV, and the smallest direct one 1.14 eV.
The valence top lies at T in the up spin, and is 53% O p, 36% Cu d and 8% V d. Its inverse masses along x, y and z are 0.44, 0.06 and 0.44 per electron mass.
The conduction bottom lies at k = (0.200, 0.500, 0.000) in the calculated cell's axes in the down spin, and is 67% Cu d, 17% O p and 11% V d. Its inverse masses along x, y and z are 0.16, 0.18 and 0.05 per electron mass.
The net moment's size is 3.00 μB for the 25 atoms, with O 0.00 to 0.14, V 0.03 to 0.05 and Cu 0.60 to 0.67 in the atoms' spheres.
The relaxation and the bands in r²SCAN+rVV10 took 6516 s on 16 CPU cores (Intel(R) Xeon(R) Processor @ 2.80GHz).
The bands nearest the valence top, in eV from it, for the up spin:
Γ: -1.29 -1.26 -1.21 -1.11 -0.96 -0.95 -0.57 -0.01 2.33 2.50 2.61 2.76 2.85 2.90 2.96 3.07
X: -1.33 -1.26 -1.18 -1.10 -0.96 -0.84 -0.66 -0.37 2.45 2.60 2.74 2.77 2.81 2.88 2.93 3.03
Y: -1.34 -1.29 -1.21 -1.01 -1.00 -0.80 -0.49 -0.07 2.30 2.61 2.61 2.68 2.81 2.94 3.02 3.03
Z: -1.26 -1.21 -1.16 -1.07 -0.91 -0.82 -0.70 -0.08 2.40 2.55 2.61 2.65 2.76 2.82 2.89 2.93
R: -1.39 -1.32 -1.21 -1.13 -0.95 -0.80 -0.63 -0.23 2.48 2.63 2.71 2.74 2.79 2.89 2.93 3.03
T: -1.16 -1.13 -1.12 -1.04 -0.95 -0.89 -0.67 0.01 2.40 2.52 2.60 2.68 2.69 2.79 2.95 2.96
U: -1.36 -1.32 -1.19 -1.15 -0.93 -0.87 -0.63 -0.28 2.44 2.58 2.69 2.74 2.85 2.94 2.97 3.00
V: -1.34 -1.31 -1.19 -1.08 -0.99 -0.89 -0.53 -0.41 2.48 2.64 2.71 2.74 2.77 2.90 2.94 3.05
0.2 of the way from Γ to X: -1.29 -1.24 -1.19 -1.12 -0.97 -0.94 -0.57 -0.05 2.35 2.51 2.62 2.74 2.82 2.90 2.98 3.06
0.4 of the way from Γ to X: -1.36 -1.24 -1.17 -1.11 -0.98 -0.90 -0.59 -0.14 2.40 2.55 2.65 2.72 2.78 2.89 3.00 3.02
0.6 of the way from Γ to X: -1.38 -1.25 -1.18 -1.08 -0.96 -0.86 -0.62 -0.25 2.43 2.60 2.70 2.73 2.76 2.87 2.98 3.03
0.8 of the way from Γ to X: -1.35 -1.27 -1.17 -1.09 -0.96 -0.84 -0.65 -0.34 2.45 2.61 2.73 2.75 2.79 2.87 2.94 3.03
0.2 of the way from Y to Γ: -1.33 -1.28 -1.21 -1.03 -0.99 -0.81 -0.50 -0.06 2.31 2.58 2.62 2.69 2.82 2.94 3.02 3.04
0.4 of the way from Y to Γ: -1.31 -1.28 -1.21 -1.05 -0.98 -0.84 -0.52 -0.04 2.31 2.55 2.62 2.71 2.82 2.94 3.00 3.05
0.6 of the way from Y to Γ: -1.30 -1.28 -1.20 -1.08 -0.97 -0.88 -0.55 -0.03 2.32 2.52 2.61 2.74 2.83 2.92 2.98 3.06
0.8 of the way from Y to Γ: -1.29 -1.27 -1.20 -1.10 -0.97 -0.92 -0.57 -0.01 2.32 2.51 2.61 2.75 2.84 2.91 2.97 3.07
0.2 of the way from Γ to Z: -1.26 -1.25 -1.20 -1.11 -0.95 -0.93 -0.59 -0.01 2.33 2.50 2.60 2.76 2.83 2.89 2.96 3.06
0.4 of the way from Γ to Z: -1.27 -1.22 -1.17 -1.12 -0.94 -0.88 -0.62 -0.03 2.35 2.50 2.60 2.76 2.81 2.85 2.94 3.02
0.6 of the way from Γ to Z: -1.27 -1.20 -1.17 -1.11 -0.91 -0.85 -0.67 -0.05 2.37 2.51 2.61 2.73 2.77 2.83 2.92 2.97
0.8 of the way from Γ to Z: -1.26 -1.20 -1.16 -1.08 -0.91 -0.83 -0.69 -0.07 2.40 2.53 2.61 2.68 2.75 2.83 2.90 2.93
0.2 of the way from R to Γ: -1.37 -1.31 -1.21 -1.12 -0.94 -0.82 -0.62 -0.21 2.47 2.61 2.71 2.74 2.81 2.88 2.93 3.03
0.4 of the way from R to Γ: -1.38 -1.28 -1.19 -1.10 -0.93 -0.88 -0.60 -0.17 2.44 2.58 2.71 2.74 2.79 2.88 2.94 3.03
0.6 of the way from R to Γ: -1.35 -1.24 -1.16 -1.11 -0.97 -0.89 -0.58 -0.10 2.39 2.54 2.67 2.75 2.78 2.90 2.97 3.04
0.8 of the way from R to Γ: -1.29 -1.23 -1.18 -1.11 -1.00 -0.91 -0.58 -0.04 2.34 2.51 2.62 2.75 2.81 2.91 2.98 3.06
0.2 of the way from Γ to T: -1.29 -1.24 -1.19 -1.09 -0.98 -0.92 -0.58 -0.01 2.33 2.50 2.60 2.75 2.83 2.90 2.95 3.07
0.4 of the way from Γ to T: -1.28 -1.22 -1.15 -1.06 -0.98 -0.89 -0.61 0.00 2.34 2.52 2.60 2.73 2.78 2.87 2.94 3.05
0.6 of the way from Γ to T: -1.22 -1.20 -1.11 -1.06 -0.97 -0.88 -0.64 0.00 2.36 2.53 2.58 2.70 2.75 2.83 2.94 3.02
0.8 of the way from Γ to T: -1.18 -1.16 -1.11 -1.05 -0.96 -0.88 -0.66 0.01 2.38 2.53 2.59 2.68 2.73 2.79 2.95 2.98
0.2 of the way from U to Γ: -1.37 -1.28 -1.20 -1.14 -0.94 -0.86 -0.64 -0.26 2.44 2.58 2.69 2.75 2.84 2.91 2.95 3.03
0.4 of the way from U to Γ: -1.37 -1.26 -1.21 -1.12 -0.93 -0.87 -0.64 -0.19 2.44 2.57 2.71 2.76 2.77 2.90 2.94 3.04
0.6 of the way from U to Γ: -1.31 -1.25 -1.21 -1.12 -0.93 -0.91 -0.62 -0.11 2.40 2.53 2.68 2.75 2.79 2.90 2.97 3.03
0.8 of the way from U to Γ: -1.27 -1.23 -1.20 -1.13 -0.96 -0.92 -0.59 -0.04 2.35 2.51 2.62 2.75 2.83 2.91 2.97 3.06
0.2 of the way from Γ to V: -1.30 -1.26 -1.17 -1.11 -0.98 -0.91 -0.56 -0.05 2.34 2.52 2.62 2.74 2.80 2.91 2.99 3.06
0.4 of the way from Γ to V: -1.34 -1.27 -1.15 -1.09 -0.97 -0.88 -0.54 -0.16 2.39 2.56 2.65 2.72 2.76 2.90 3.00 3.03
0.6 of the way from Γ to V: -1.37 -1.30 -1.17 -1.07 -0.95 -0.86 -0.52 -0.28 2.44 2.62 2.67 2.72 2.75 2.89 2.96 3.04
0.8 of the way from Γ to V: -1.35 -1.32 -1.18 -1.08 -0.97 -0.87 -0.53 -0.37 2.47 2.64 2.70 2.72 2.78 2.90 2.94 3.05
The bands nearest the valence top, in eV from it, for the down spin:
Γ: -1.21 -1.13 -1.06 -1.01 -0.94 -0.82 -0.77 -0.38 0.87 1.13 1.46 2.40 2.56 2.67 2.83 2.98
X: -1.30 -1.25 -1.20 -1.06 -0.90 -0.77 -0.65 -0.30 0.85 1.08 1.32 2.51 2.67 2.82 2.86 2.89
Y: -1.25 -1.13 -1.10 -0.96 -0.90 -0.81 -0.74 -0.36 0.89 1.17 1.43 2.38 2.67 2.69 2.75 2.94
Z: -1.21 -1.11 -1.07 -1.07 -0.89 -0.74 -0.65 -0.38 0.84 1.00 1.36 2.50 2.60 2.71 2.77 2.87
R: -1.32 -1.19 -1.12 -1.04 -0.94 -0.75 -0.68 -0.33 0.82 1.06 1.38 2.55 2.72 2.79 2.86 2.89
T: -1.18 -1.14 -1.07 -0.95 -0.82 -0.70 -0.66 -0.41 0.83 1.00 1.44 2.50 2.60 2.66 2.74 2.76
U: -1.30 -1.20 -1.11 -1.05 -0.94 -0.79 -0.65 -0.36 0.84 1.08 1.38 2.52 2.68 2.76 2.84 2.92
V: -1.32 -1.23 -1.20 -1.08 -0.87 -0.76 -0.66 -0.31 0.84 1.13 1.28 2.54 2.70 2.81 2.83 2.87
0.2 of the way from Γ to X: -1.21 -1.15 -1.08 -1.03 -0.94 -0.82 -0.72 -0.37 0.87 1.13 1.44 2.42 2.58 2.68 2.82 2.95
0.4 of the way from Γ to X: -1.26 -1.20 -1.10 -1.04 -0.96 -0.81 -0.65 -0.35 0.86 1.13 1.40 2.47 2.62 2.72 2.80 2.89
0.6 of the way from Γ to X: -1.29 -1.24 -1.15 -1.02 -0.96 -0.81 -0.61 -0.32 0.85 1.11 1.36 2.50 2.66 2.77 2.81 2.84
0.8 of the way from Γ to X: -1.30 -1.26 -1.19 -1.04 -0.92 -0.79 -0.62 -0.30 0.85 1.09 1.33 2.51 2.67 2.81 2.83 2.87
0.2 of the way from Y to Γ: -1.25 -1.14 -1.10 -0.96 -0.90 -0.81 -0.74 -0.36 0.89 1.16 1.44 2.38 2.65 2.69 2.76 2.94
0.4 of the way from Y to Γ: -1.23 -1.14 -1.09 -0.97 -0.90 -0.81 -0.75 -0.36 0.88 1.15 1.44 2.38 2.62 2.69 2.79 2.95
0.6 of the way from Y to Γ: -1.21 -1.15 -1.08 -0.99 -0.92 -0.81 -0.76 -0.37 0.88 1.14 1.45 2.39 2.59 2.68 2.81 2.96
0.8 of the way from Y to Γ: -1.20 -1.14 -1.07 -1.00 -0.93 -0.82 -0.76 -0.38 0.87 1.13 1.46 2.40 2.57 2.68 2.83 2.98
0.2 of the way from Γ to Z: -1.21 -1.14 -1.07 -1.01 -0.94 -0.81 -0.75 -0.38 0.87 1.12 1.45 2.41 2.56 2.67 2.84 2.96
0.4 of the way from Γ to Z: -1.20 -1.14 -1.09 -1.02 -0.92 -0.78 -0.72 -0.37 0.86 1.09 1.43 2.43 2.56 2.68 2.85 2.91
0.6 of the way from Γ to Z: -1.17 -1.15 -1.09 -1.04 -0.91 -0.76 -0.69 -0.38 0.85 1.05 1.39 2.46 2.57 2.71 2.82 2.87
0.8 of the way from Γ to Z: -1.19 -1.13 -1.08 -1.06 -0.90 -0.74 -0.66 -0.38 0.84 1.02 1.37 2.48 2.59 2.72 2.79 2.85
0.2 of the way from R to Γ: -1.29 -1.20 -1.12 -1.04 -0.95 -0.73 -0.68 -0.33 0.84 1.06 1.39 2.55 2.70 2.79 2.87 2.90
0.4 of the way from R to Γ: -1.23 -1.20 -1.11 -1.06 -0.97 -0.71 -0.68 -0.35 0.87 1.07 1.41 2.52 2.65 2.78 2.85 2.91
0.6 of the way from R to Γ: -1.22 -1.14 -1.13 -1.05 -0.96 -0.73 -0.69 -0.37 0.88 1.09 1.43 2.47 2.61 2.74 2.83 2.93
0.8 of the way from R to Γ: -1.20 -1.15 -1.08 -1.03 -0.94 -0.79 -0.73 -0.38 0.88 1.12 1.45 2.42 2.58 2.69 2.83 2.96
0.2 of the way from Γ to T: -1.20 -1.15 -1.06 -1.01 -0.93 -0.80 -0.75 -0.38 0.87 1.12 1.46 2.40 2.57 2.67 2.83 2.96
0.4 of the way from Γ to T: -1.17 -1.15 -1.07 -1.01 -0.89 -0.77 -0.71 -0.39 0.86 1.09 1.45 2.42 2.58 2.67 2.82 2.90
0.6 of the way from Γ to T: -1.17 -1.14 -1.08 -0.99 -0.85 -0.74 -0.68 -0.40 0.84 1.05 1.44 2.44 2.60 2.66 2.79 2.84
0.8 of the way from Γ to T: -1.18 -1.14 -1.07 -0.96 -0.83 -0.71 -0.66 -0.41 0.83 1.01 1.44 2.48 2.61 2.65 2.75 2.80
0.2 of the way from U to Γ: -1.28 -1.21 -1.10 -1.06 -0.96 -0.77 -0.65 -0.37 0.85 1.08 1.38 2.52 2.67 2.77 2.86 2.92
0.4 of the way from U to Γ: -1.27 -1.20 -1.10 -1.05 -0.99 -0.74 -0.66 -0.38 0.87 1.08 1.40 2.52 2.64 2.79 2.86 2.89
0.6 of the way from U to Γ: -1.27 -1.17 -1.13 -1.02 -0.97 -0.75 -0.69 -0.38 0.89 1.09 1.42 2.48 2.60 2.76 2.82 2.94
0.8 of the way from U to Γ: -1.21 -1.15 -1.10 -1.02 -0.94 -0.80 -0.74 -0.38 0.88 1.12 1.44 2.42 2.57 2.69 2.83 2.98
0.2 of the way from Γ to V: -1.21 -1.14 -1.08 -1.04 -0.94 -0.82 -0.72 -0.36 0.87 1.13 1.44 2.42 2.58 2.69 2.82 2.94
0.4 of the way from Γ to V: -1.26 -1.16 -1.10 -1.07 -0.96 -0.79 -0.65 -0.33 0.86 1.14 1.39 2.46 2.63 2.72 2.79 2.88
0.6 of the way from Γ to V: -1.29 -1.19 -1.15 -1.06 -0.95 -0.78 -0.62 -0.31 0.85 1.14 1.34 2.50 2.68 2.76 2.80 2.85
0.8 of the way from Γ to V: -1.31 -1.23 -1.18 -1.07 -0.90 -0.77 -0.64 -0.31 0.84 1.14 1.30 2.53 2.70 2.78 2.82 2.87
The density of states per eV and atom, smeared by 0.1 eV, against the energy in eV from the valence top. An orbital's share counts only what lies in the atoms' spheres. Energies with no states are left out. Columns: total, O p, V d, Cu d, Y d, up, down.
-6.4: 0.11 0.05 0.01 0.02 0.00 0.11 0.00
-6.2: 0.34 0.15 0.03 0.06 0.00 0.28 0.05
-6.0: 0.50 0.23 0.05 0.10 0.00 0.30 0.20
-5.8: 0.50 0.23 0.05 0.09 0.00 0.25 0.25
-5.6: 0.49 0.23 0.06 0.07 0.00 0.32 0.17
-5.4: 0.69 0.34 0.09 0.07 0.01 0.39 0.30
-5.2: 0.90 0.45 0.12 0.08 0.01 0.42 0.48
-5.0: 0.99 0.49 0.13 0.09 0.02 0.44 0.54
-4.8: 1.06 0.53 0.13 0.09 0.02 0.49 0.57
-4.6: 1.00 0.50 0.12 0.09 0.02 0.49 0.51
-4.4: 0.90 0.46 0.11 0.08 0.02 0.42 0.48
-4.2: 0.88 0.46 0.11 0.08 0.02 0.42 0.46
-4.0: 0.84 0.44 0.10 0.08 0.02 0.41 0.43
-3.8: 0.94 0.50 0.11 0.09 0.02 0.50 0.44
-3.6: 1.03 0.56 0.10 0.11 0.02 0.53 0.50
-3.4: 0.98 0.53 0.08 0.12 0.02 0.47 0.51
-3.2: 0.84 0.44 0.05 0.14 0.01 0.43 0.41
-3.0: 0.88 0.45 0.05 0.18 0.01 0.47 0.41
-2.8: 0.91 0.43 0.04 0.23 0.01 0.47 0.44
-2.6: 0.90 0.40 0.04 0.28 0.01 0.46 0.45
-2.4: 0.87 0.35 0.03 0.32 0.01 0.48 0.39
-2.2: 0.88 0.36 0.03 0.32 0.01 0.51 0.37
-2.0: 0.94 0.42 0.03 0.32 0.01 0.50 0.44
-1.8: 1.05 0.47 0.03 0.36 0.01 0.54 0.51
-1.6: 1.11 0.51 0.03 0.38 0.01 0.54 0.57
-1.4: 1.02 0.50 0.03 0.32 0.01 0.50 0.52
-1.2: 0.98 0.47 0.02 0.33 0.01 0.49 0.49
-1.0: 0.76 0.35 0.02 0.28 0.00 0.35 0.40
-0.8: 0.54 0.22 0.01 0.24 0.00 0.23 0.32
-0.6: 0.33 0.12 0.01 0.16 0.00 0.15 0.18
-0.4: 0.21 0.07 0.01 0.11 0.00 0.06 0.15
-0.2: 0.15 0.06 0.01 0.07 0.00 0.10 0.05
0.0: 0.06 0.03 0.00 0.02 0.00 0.06 0.00
0.6: 0.01 0.00 0.00 0.00 0.00 0.00 0.01
0.8: 0.14 0.02 0.01 0.09 0.00 0.00 0.14
1.0: 0.16 0.03 0.02 0.10 0.00 0.00 0.16
1.2: 0.12 0.02 0.02 0.06 0.00 0.00 0.12
1.4: 0.15 0.03 0.03 0.07 0.00 0.00 0.15
1.6: 0.02 0.00 0.00 0.01 0.00 0.00 0.02
2.2: 0.02 0.00 0.02 0.00 0.00 0.02 0.00
2.4: 0.30 0.04 0.20 0.00 0.01 0.19 0.11
2.6: 0.74 0.11 0.50 0.01 0.02 0.42 0.31
2.8: 1.06 0.18 0.70 0.01 0.02 0.56 0.50
3.0: 0.77 0.15 0.50 0.02 0.01 0.37 0.40
3.2: 0.28 0.06 0.16 0.02 0.00 0.04 0.23
3.4: 0.05 0.01 0.03 0.00 0.00 0.01 0.04
3.6: 0.25 0.03 0.14 0.00 0.01 0.16 0.09
3.8: 0.67 0.10 0.38 0.01 0.03 0.36 0.31
4.0: 0.73 0.12 0.41 0.01 0.03 0.38 0.35
4.2: 0.78 0.14 0.44 0.01 0.03 0.41 0.37
4.4: 0.80 0.16 0.45 0.01 0.02 0.38 0.41
4.6: 0.72 0.15 0.39 0.01 0.02 0.37 0.35
4.8: 0.67 0.15 0.37 0.01 0.02 0.30 0.37
5.0: 0.18 0.04 0.09 0.00 0.00 0.04 0.14
5.6: 0.01 0.00 0.00 0.00 0.00 0.00 0.00
5.8: 0.03 0.00 0.00 0.00 0.00 0.02 0.01
6.0: 0.14 0.02 0.01 0.00 0.06 0.08 0.07
6.2: 0.51 0.06 0.03 0.00 0.30 0.26 0.25
6.4: 0.24 0.03 0.01 0.00 0.14 0.11 0.13
6.6: 0.08 0.01 0.00 0.00 0.01 0.05 0.03
6.8: 0.13 0.02 0.00 0.00 0.02 0.07 0.06
7.0: 0.23 0.03 0.01 0.00 0.09 0.11 0.12
7.2: 0.44 0.06 0.01 0.00 0.22 0.22 0.22
7.4: 0.29 0.04 0.01 0.00 0.13 0.14 0.15
7.6: 0.24 0.04 0.01 0.00 0.06 0.11 0.12
7.8: 0.24 0.03 0.01 0.00 0.10 0.12 0.12
8.0: 0.42 0.05 0.01 0.00 0.24 0.22 0.20
8.2: 0.66 0.08 0.02 0.00 0.37 0.34 0.32
8.4: 0.58 0.09 0.02 0.00 0.31 0.30 0.29
8.6: 0.46 0.07 0.01 0.00 0.22 0.23 0.23
8.8: 0.33 0.06 0.01 0.00 0.13 0.17 0.17
9.0: 0.35 0.06 0.01 0.00 0.14 0.17 0.18
9.2: 0.22 0.04 0.00 0.00 0.08 0.10 0.12
9.4: 0.15 0.03 0.00 0.00 0.03 0.08 0.07
9.6: 0.18 0.03 0.00 0.00 0.02 0.09 0.09
9.8: 0.16 0.03 0.00 0.00 0.02 0.08 0.09
10.0: 0.17 0.03 0.00 0.00 0.01 0.08 0.08
10.2: 0.17 0.03 0.00 0.00 0.01 0.08 0.09
10.4: 0.19 0.03 0.00 0.00 0.01 0.10 0.09
10.6: 0.21 0.03 0.00 0.00 0.01 0.10 0.11
10.8: 0.19 0.03 0.00 0.00 0.01 0.10 0.09
11.0: 0.22 0.03 0.00 0.00 0.01 0.11 0.11
11.2: 0.19 0.03 0.00 0.00 0.01 0.10 0.09
11.4: 0.24 0.03 0.01 0.00 0.01 0.12 0.11
11.6: 0.29 0.04 0.01 0.00 0.01 0.15 0.14
11.8: 0.25 0.04 0.01 0.00 0.01 0.12 0.13
12.0: 0.29 0.04 0.01 0.00 0.01 0.15 0.14
12.2: 0.30 0.04 0.01 0.00 0.01 0.15 0.15
12.4: 0.28 0.04 0.01 0.00 0.01 0.14 0.14
12.6: 0.28 0.04 0.01 0.01 0.01 0.14 0.14
12.8: 0.25 0.03 0.01 0.00 0.01 0.12 0.12
13.0: 0.28 0.04 0.01 0.01 0.01 0.14 0.14
13.2: 0.28 0.04 0.01 0.00 0.01 0.14 0.14
13.4: 0.27 0.03 0.01 0.00 0.01 0.14 0.13
13.6: 0.30 0.04 0.01 0.01 0.01 0.15 0.15
13.8: 0.29 0.04 0.01 0.01 0.01 0.15 0.14
14.0: 0.26 0.04 0.01 0.00 0.01 0.13 0.14

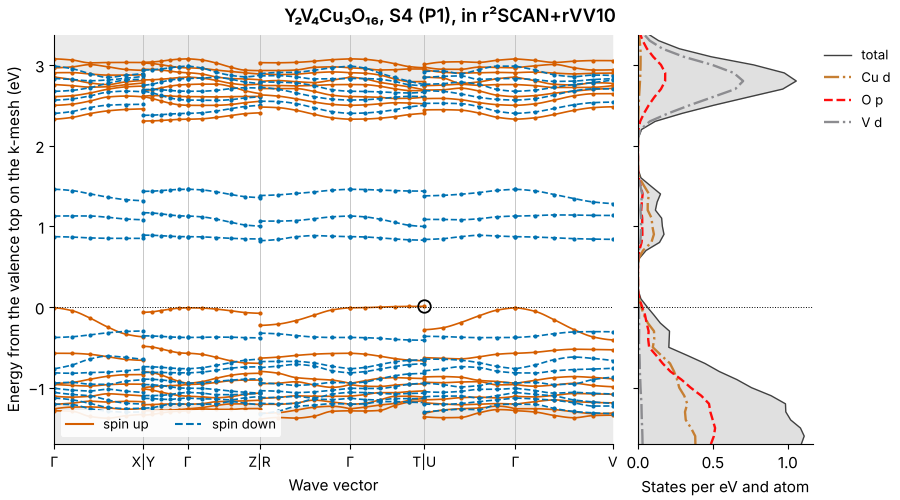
Bands and density of states of S4, in its cell of 25 atoms. The gap is 0.80 eV and indirect. The valence top lies at T with most weight on O p, and the conduction bottom at k = (0.20, 0.50, 0.00) in the calculated cell's axes with most on Cu d. Dots are calculated levels and lines join them in order of energy; only 16 bands round the valence top were kept for each spin, and any others lie in the grey areas. A ring marks the valence top.

S5, an ordered state, has 50 atoms in the cell that was calculated.
Its relaxation, from the learned potential's structure, with the volume in Å³/atom, the pressure in GPa, the largest force in eV/Å and the energy in meV/atom above the last step's:
11.629 -0.83 0.237 +0.99
11.558 +0.01 0.054 +0.08
11.557 +0.10 0.048 +0.08
11.562 -0.18 0.024 +0.01
11.551 -0.01 0.011 0.00
Relaxed:
P-1; a 5.117, b 9.876, c 11.998, α 75.2, β 89.1, γ 80.3
Y 2i 0.763 0.940 0.616
Y 2i 0.731 0.060 0.887
V 2i 0.178 0.307 0.921
V 2i 0.336 0.695 0.583
V 2i 0.179 0.178 0.651
V 2i 0.298 0.819 0.851
Cu 2i 0.596 0.356 0.682
Cu 1g 0.000 0.500 0.500
Cu 2i 0.766 0.612 0.797
Cu 1e 0.500 0.500 0.000
O 2i 0.045 0.571 0.165
O 2i 0.244 0.656 0.919
O 2i 0.448 0.853 0.525
O 2i 0.003 0.918 0.788
O 2i 0.250 0.346 0.591
O 2i 0.743 0.378 0.528
O 2i 0.543 0.791 0.753
O 2i 0.571 0.566 0.671
O 2i 0.064 0.146 0.967
O 2i 0.468 0.076 0.719
O 2i 0.054 0.720 0.656
O 2i 0.071 0.090 0.559
O 2i 0.428 0.904 0.941
O 2i 0.459 0.288 0.837
O 2i 0.918 0.206 0.738
O 2i 0.252 0.374 0.036
Y has 8 O at 2.29–2.41 Å; V has 4 O at 1.66–1.76 Å; Cu has 4 or 5 O at 1.84–2.12 Å.
By those neighbours, the Y polyhedra share edges with one another and form sheets; no two V share an anion; the Cu polyhedra share corners with one another and form sheets. All the bonds between cations and anions together form a three-dimensional network.

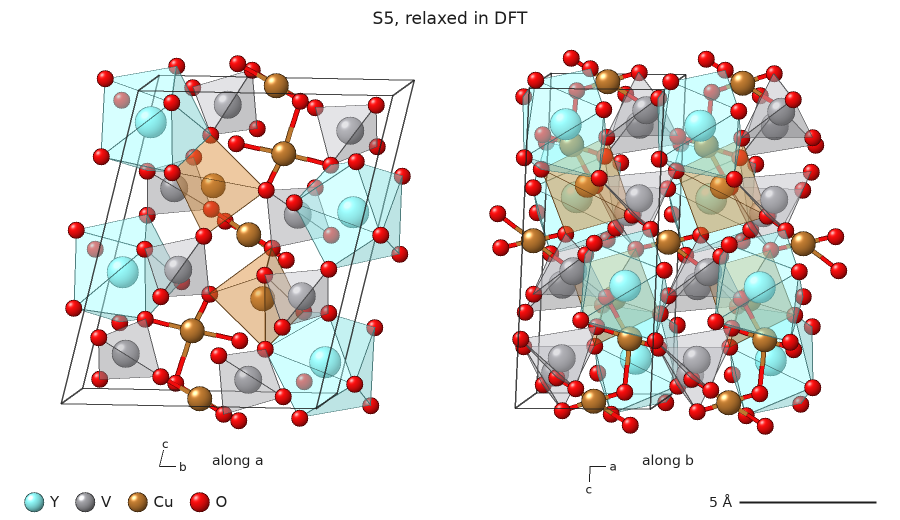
S5, relaxed in DFT, seen along a (left) and along b (right), with its conventional cell outlined. Polyhedra are drawn round Y, V and Cu where four to nine neighbours enclose it.

Volume 11.55 Å³/atom. Energy +0.2 meV/atom above DFT's lowest, where the learned potential had +2.2 above its own lowest of these.
On the final k-mesh, 5×3×2, the largest force is 0.014 eV/Å.
The gap is 0.79 eV, and the smallest direct one 1.12 eV.
The valence top lies at k = (0.000, 0.333, 0.500) in the calculated cell's axes in the up spin, and is 53% O p, 36% Cu d and 9% V d. Its inverse masses along x, y and z are 0.47, 0.18 and 0.05 per electron mass.
The conduction bottom lies at k = (0.000, 0.000, 0.000) in the calculated cell's axes in the down spin, and is 70% Cu d, 15% O p and 10% V d. Its inverse masses along x, y and z are 0.07, 0.04 and 0.17 per electron mass.
The net moment's size is 6.00 μB for the 50 atoms, with O 0.00 to 0.14, V 0.02 to 0.05 and Cu 0.58 to 0.67 in the atoms' spheres.
The relaxation and the bands in r²SCAN+rVV10 took 11541 s on 16 CPU cores (AMD EPYC).
The density of states per eV and atom, smeared by 0.1 eV, against the energy in eV from the valence top. An orbital's share counts only what lies in the atoms' spheres. Energies with no states are left out. Columns: total, O p, V d, Cu d, Y d, up, down.
-6.6: 0.01 0.00 0.00 0.00 0.00 0.01 0.00
-6.4: 0.12 0.06 0.01 0.02 0.00 0.12 0.00
-6.2: 0.31 0.14 0.03 0.05 0.00 0.25 0.06
-6.0: 0.52 0.23 0.05 0.10 0.00 0.31 0.21
-5.8: 0.49 0.22 0.05 0.09 0.00 0.27 0.22
-5.6: 0.54 0.25 0.06 0.08 0.00 0.35 0.20
-5.4: 0.71 0.35 0.09 0.07 0.01 0.39 0.32
-5.2: 0.94 0.47 0.12 0.08 0.01 0.44 0.50
-5.0: 0.98 0.49 0.13 0.08 0.02 0.43 0.55
-4.8: 1.04 0.52 0.13 0.09 0.02 0.48 0.56
-4.6: 1.01 0.51 0.12 0.09 0.02 0.48 0.53
-4.4: 0.89 0.46 0.11 0.08 0.02 0.43 0.46
-4.2: 0.84 0.44 0.10 0.08 0.02 0.40 0.43
-4.0: 0.91 0.48 0.11 0.08 0.02 0.46 0.45
-3.8: 0.97 0.52 0.11 0.10 0.02 0.50 0.47
-3.6: 0.98 0.53 0.09 0.11 0.02 0.49 0.49
-3.4: 0.93 0.51 0.07 0.12 0.02 0.46 0.48
-3.2: 0.89 0.47 0.06 0.15 0.02 0.46 0.43
-3.0: 0.88 0.44 0.05 0.18 0.01 0.46 0.42
-2.8: 0.87 0.41 0.04 0.22 0.01 0.43 0.43
-2.6: 0.91 0.40 0.04 0.29 0.01 0.50 0.42
-2.4: 0.91 0.37 0.03 0.33 0.01 0.51 0.40
-2.2: 0.83 0.35 0.03 0.30 0.01 0.45 0.38
-2.0: 0.95 0.41 0.03 0.33 0.01 0.52 0.43
-1.8: 1.05 0.47 0.03 0.36 0.01 0.52 0.53
-1.6: 1.10 0.52 0.03 0.35 0.01 0.53 0.56
-1.4: 1.02 0.51 0.03 0.31 0.01 0.53 0.49
-1.2: 0.96 0.46 0.02 0.33 0.01 0.50 0.47
-1.0: 0.76 0.35 0.02 0.28 0.00 0.34 0.41
-0.8: 0.55 0.22 0.01 0.24 0.00 0.22 0.33
-0.6: 0.33 0.12 0.01 0.16 0.00 0.15 0.18
-0.4: 0.21 0.07 0.01 0.11 0.00 0.06 0.16
-0.2: 0.13 0.05 0.01 0.06 0.00 0.09 0.04
0.0: 0.06 0.03 0.00 0.02 0.00 0.06 0.00
0.6: 0.01 0.00 0.00 0.01 0.00 0.00 0.01
0.8: 0.15 0.03 0.02 0.09 0.00 0.00 0.15
1.0: 0.16 0.03 0.02 0.10 0.00 0.00 0.16
1.2: 0.12 0.02 0.02 0.06 0.00 0.00 0.12
1.4: 0.14 0.03 0.03 0.07 0.00 0.00 0.14
1.6: 0.02 0.00 0.00 0.01 0.00 0.00 0.02
2.2: 0.02 0.00 0.02 0.00 0.00 0.02 0.00
2.4: 0.31 0.04 0.21 0.00 0.01 0.20 0.11
2.6: 0.81 0.12 0.55 0.01 0.02 0.46 0.35
2.8: 1.00 0.17 0.67 0.01 0.02 0.54 0.47
3.0: 0.76 0.15 0.49 0.02 0.01 0.35 0.41
3.2: 0.25 0.06 0.15 0.02 0.00 0.04 0.21
3.4: 0.05 0.01 0.03 0.00 0.00 0.01 0.04
3.6: 0.24 0.03 0.14 0.00 0.01 0.16 0.08
3.8: 0.65 0.09 0.37 0.01 0.03 0.34 0.31
4.0: 0.72 0.12 0.41 0.01 0.03 0.38 0.34
4.2: 0.85 0.16 0.48 0.01 0.03 0.44 0.41
4.4: 0.78 0.16 0.44 0.01 0.02 0.39 0.40
4.6: 0.72 0.16 0.40 0.01 0.02 0.36 0.36
4.8: 0.64 0.14 0.35 0.01 0.02 0.29 0.35
5.0: 0.18 0.04 0.09 0.00 0.00 0.04 0.14
5.6: 0.01 0.00 0.00 0.00 0.00 0.00 0.00
5.8: 0.03 0.00 0.00 0.00 0.00 0.02 0.01
6.0: 0.18 0.02 0.01 0.00 0.09 0.10 0.08
6.2: 0.46 0.05 0.03 0.00 0.26 0.23 0.23
6.4: 0.26 0.03 0.01 0.00 0.14 0.13 0.14
6.6: 0.06 0.01 0.00 0.00 0.01 0.03 0.03
6.8: 0.12 0.02 0.00 0.00 0.02 0.08 0.05
7.0: 0.28 0.04 0.01 0.00 0.11 0.14 0.14
7.2: 0.34 0.04 0.01 0.00 0.16 0.16 0.18
7.4: 0.29 0.04 0.01 0.00 0.14 0.15 0.14
7.6: 0.17 0.02 0.01 0.00 0.06 0.08 0.09
7.8: 0.16 0.02 0.00 0.00 0.06 0.08 0.08

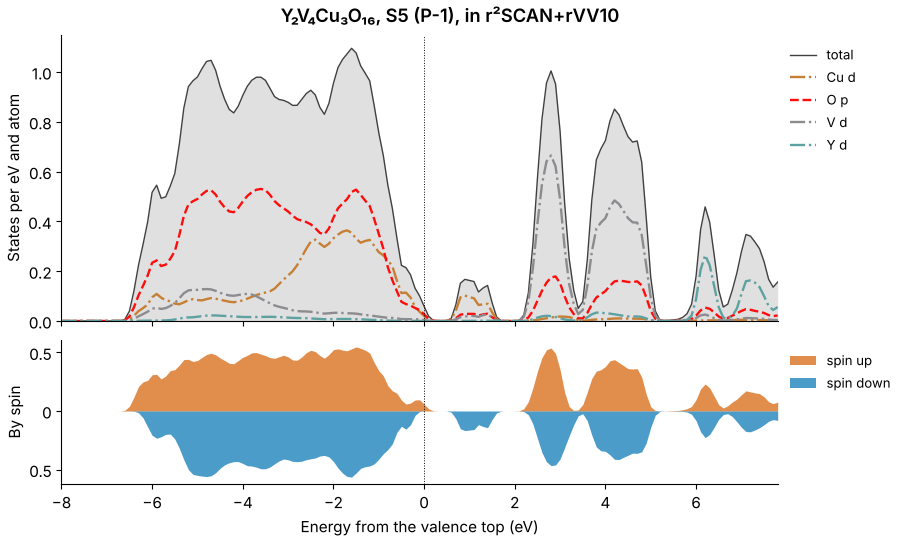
Density of states of S5, smeared by 0.1 eV. The gap on the k-mesh is 0.79 eV. The valence top has most weight on O p, and the conduction bottom on Cu d. No bands along a path were calculated for this cell of 50 atoms.

S6, an ordered state, has 50 atoms in the cell that was calculated.
Its relaxation, from the learned potential's structure, with the volume in Å³/atom, the pressure in GPa, the largest force in eV/Å and the energy in meV/atom above the last step's:
11.686 -0.83 0.228 +1.31
11.609 +0.06 0.251 +0.30
11.596 +0.11 0.113 +0.22
11.609 -0.04 0.102 +0.08
11.609 -0.22 0.046 0.00
11.587 +0.41 0.036 +0.02
11.601 +0.13 0.021 0.00
Relaxed:
P-1; a 5.116, b 6.500, c 18.888, α 86.5, β 87.9, γ 67.7
Y 2i 0.605 0.546 0.720
Y 2i 0.904 0.944 0.779
V 2i 0.493 0.753 0.902
V 2i 0.005 0.735 0.596
V 2i 0.190 0.358 0.839
V 2i 0.330 0.136 0.659
Cu 2i 0.868 0.157 0.941
Cu 1f 0.500 0.000 0.500
Cu 2i 0.774 0.298 0.571
Cu 1c 0.000 0.500 0.000
O 2i 0.812 0.563 0.607
O 2i 0.775 0.000 0.564
O 2i 0.154 0.757 0.675
O 2i 0.025 0.214 0.710
O 2i 0.252 0.412 0.921
O 2i 0.712 0.496 0.940
O 2i 0.479 0.332 0.646
O 2i 0.241 0.637 0.532
O 2i 0.358 0.729 0.822
O 2i 0.501 0.275 0.790
O 2i 0.232 0.098 0.576
O 2i 0.937 0.579 0.794
O 2i 0.580 0.908 0.702
O 2i 0.686 0.914 0.890
O 2i 0.041 0.158 0.852
O 2i 0.778 0.122 0.036
Y has 8 O at 2.30–2.42 Å; V has 4 O at 1.65–1.77 Å; Cu has 4 or 5 O at 1.87–2.21 Å.
By those neighbours, the Y polyhedra share edges with one another and form sheets; no two V share an anion; the Cu polyhedra share corners and edges with one another and form chains. All the bonds between cations and anions together form a three-dimensional network.

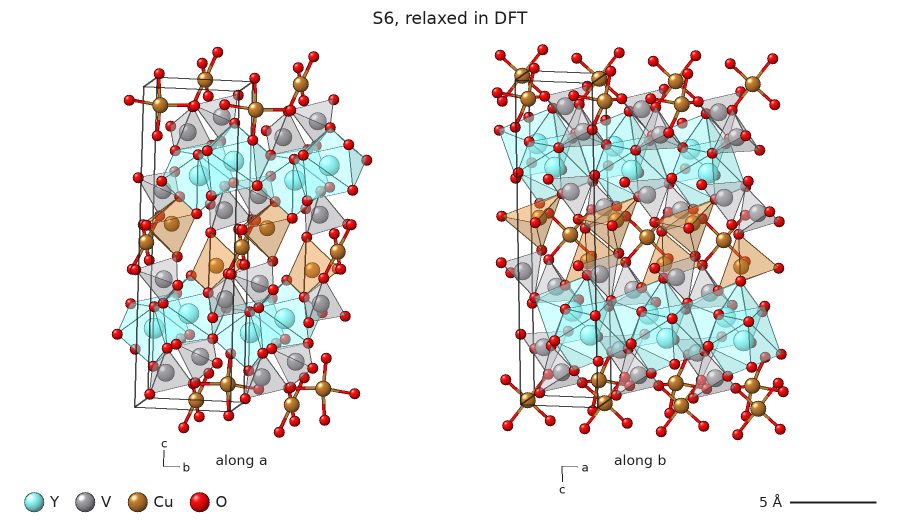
S6, relaxed in DFT, seen along a (left) and along b (right), with its conventional cell outlined. Polyhedra are drawn round Y, V and Cu where four to nine neighbours enclose it.

Volume 11.60 Å³/atom. Energy +2.3 meV/atom above DFT's lowest, where the learned potential had +3.1 above its own lowest of these.
On the final k-mesh, 5×4×2, the largest force is 0.018 eV/Å.
The gap is 0.78 eV, and the smallest direct one 1.11 eV.
The valence top lies at k = (0.000, 0.000, 0.000) in the calculated cell's axes in the up spin, and is 50% O p, 39% Cu d and 8% V d. Its inverse masses along x, y and z are 0.58, 0.03 and 0.10 per electron mass.
The conduction bottom lies at k = (0.000, 0.500, 0.000) in the calculated cell's axes in the down spin, and is 63% Cu d, 18% O p and 15% V d. Its inverse masses along x, y and z are 0.09, 0.14 and 0.08 per electron mass.
The net moment's size is 6.00 μB for the 50 atoms, with O 0.00 to 0.13 and Cu 0.59 to 0.66 in the atoms' spheres.
The relaxation and the bands in r²SCAN+rVV10 took 6994 s on 16 CPU cores (AMD EPYC).
The density of states per eV and atom, smeared by 0.1 eV, against the energy in eV from the valence top. An orbital's share counts only what lies in the atoms' spheres. Energies with no states are left out. Columns: total, O p, V d, Cu d, Y d, up, down.
-6.6: 0.02 0.01 0.00 0.00 0.00 0.02 0.00
-6.4: 0.23 0.11 0.02 0.04 0.00 0.22 0.01
-6.2: 0.35 0.16 0.03 0.05 0.00 0.20 0.15
-6.0: 0.50 0.22 0.05 0.10 0.00 0.31 0.19
-5.8: 0.55 0.25 0.06 0.11 0.00 0.35 0.21
-5.6: 0.61 0.28 0.07 0.08 0.01 0.38 0.23
-5.4: 0.72 0.35 0.09 0.06 0.01 0.35 0.37
-5.2: 0.85 0.43 0.11 0.07 0.01 0.39 0.46
-5.0: 0.99 0.50 0.13 0.08 0.02 0.45 0.54
-4.8: 1.09 0.55 0.14 0.09 0.02 0.51 0.58
-4.6: 0.97 0.49 0.12 0.09 0.02 0.46 0.51
-4.4: 0.92 0.47 0.11 0.09 0.02 0.44 0.47
-4.2: 0.87 0.45 0.10 0.08 0.02 0.41 0.46
-4.0: 0.89 0.47 0.10 0.09 0.02 0.45 0.44
-3.8: 0.99 0.53 0.10 0.10 0.02 0.51 0.48
-3.6: 0.97 0.53 0.09 0.10 0.02 0.48 0.50
-3.4: 0.89 0.48 0.07 0.11 0.02 0.44 0.45
-3.2: 0.87 0.45 0.06 0.14 0.01 0.47 0.40
-3.0: 0.86 0.43 0.05 0.18 0.01 0.43 0.43
-2.8: 0.87 0.40 0.04 0.24 0.01 0.47 0.40
-2.6: 0.92 0.40 0.04 0.30 0.01 0.50 0.42
-2.4: 0.91 0.38 0.03 0.33 0.01 0.50 0.41
-2.2: 0.89 0.38 0.03 0.31 0.01 0.49 0.40
-2.0: 0.99 0.43 0.03 0.35 0.01 0.54 0.46
-1.8: 1.11 0.51 0.03 0.37 0.01 0.54 0.57
-1.6: 1.10 0.53 0.03 0.35 0.01 0.53 0.58
-1.4: 0.99 0.49 0.02 0.31 0.01 0.52 0.48
-1.2: 0.89 0.42 0.02 0.31 0.00 0.43 0.45
-1.0: 0.66 0.29 0.02 0.27 0.00 0.28 0.38
-0.8: 0.54 0.21 0.01 0.25 0.00 0.26 0.28
-0.6: 0.23 0.08 0.01 0.11 0.00 0.08 0.15
-0.4: 0.20 0.07 0.01 0.10 0.00 0.06 0.14
-0.2: 0.12 0.05 0.01 0.05 0.00 0.09 0.02
0.0: 0.04 0.02 0.00 0.01 0.00 0.04 0.00
0.6: 0.01 0.00 0.00 0.01 0.00 0.00 0.01
0.8: 0.21 0.04 0.02 0.13 0.00 0.00 0.21
1.0: 0.17 0.03 0.02 0.10 0.00 0.00 0.17
1.2: 0.09 0.02 0.02 0.05 0.00 0.00 0.09
1.4: 0.10 0.02 0.02 0.05 0.00 0.00 0.10
1.6: 0.01 0.00 0.00 0.00 0.00 0.00 0.01
2.2: 0.04 0.01 0.03 0.00 0.00 0.03 0.01
2.4: 0.48 0.07 0.33 0.00 0.01 0.30 0.18
2.6: 0.92 0.14 0.62 0.01 0.02 0.49 0.43
2.8: 0.95 0.17 0.62 0.01 0.02 0.50 0.45
3.0: 0.61 0.12 0.38 0.02 0.01 0.25 0.35
3.2: 0.18 0.04 0.10 0.01 0.00 0.02 0.16
3.4: 0.06 0.01 0.03 0.00 0.00 0.03 0.03
3.6: 0.38 0.05 0.22 0.00 0.02 0.23 0.15
3.8: 0.76 0.12 0.44 0.01 0.04 0.40 0.37
4.0: 0.69 0.12 0.40 0.01 0.03 0.35 0.35
4.2: 0.78 0.15 0.44 0.01 0.02 0.42 0.35
4.4: 0.81 0.17 0.45 0.01 0.02 0.39 0.42
4.6: 0.72 0.16 0.40 0.01 0.02 0.34 0.38
4.8: 0.50 0.11 0.27 0.01 0.01 0.20 0.30
5.0: 0.11 0.03 0.06 0.00 0.00 0.03 0.08
5.6: 0.01 0.00 0.00 0.00 0.00 0.01 0.00
5.8: 0.05 0.01 0.00 0.00 0.01 0.03 0.02
6.0: 0.29 0.03 0.02 0.00 0.16 0.15 0.14
6.2: 0.46 0.06 0.02 0.00 0.27 0.23 0.23
6.4: 0.15 0.02 0.01 0.00 0.07 0.07 0.08
6.6: 0.07 0.01 0.00 0.00 0.01 0.04 0.03
6.8: 0.12 0.02 0.00 0.00 0.02 0.07 0.05
7.0: 0.30 0.04 0.01 0.00 0.13 0.16 0.14
7.2: 0.40 0.05 0.01 0.00 0.19 0.19 0.21
7.4: 0.23 0.03 0.01 0.00 0.10 0.11 0.12
7.6: 0.14 0.02 0.00 0.00 0.05 0.07 0.07

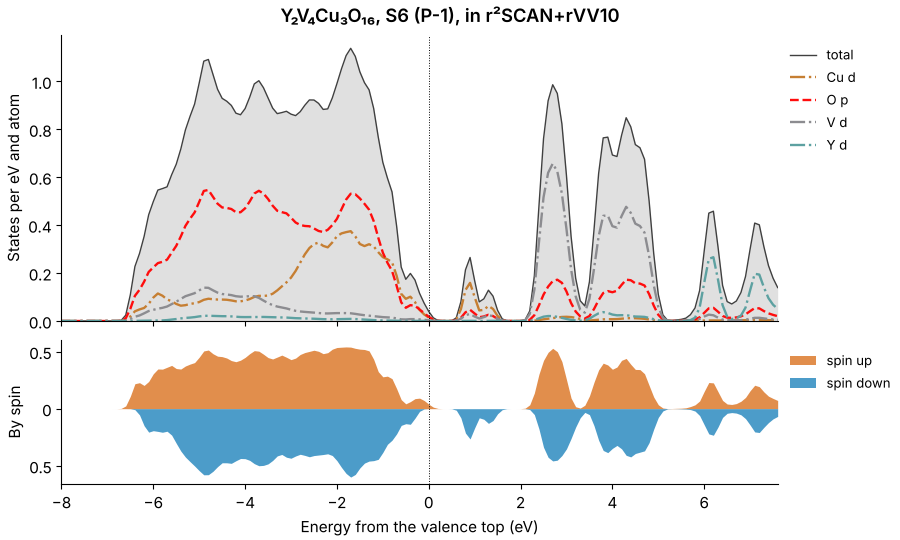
Density of states of S6, smeared by 0.1 eV. The gap on the k-mesh is 0.78 eV. The valence top has most weight on O p, and the conduction bottom on Cu d. No bands along a path were calculated for this cell of 50 atoms.

S7, an ordered state, has 50 atoms in the cell that was calculated.
Its relaxation, from the learned potential's structure, with the volume in Å³/atom, the pressure in GPa, the largest force in eV/Å and the energy in meV/atom above the last step's:
11.715 -0.85 0.230 +1.01
11.644 -0.01 0.099 +0.18
11.622 +0.24 0.095 +0.30
11.643 +0.04 0.042 +0.02
11.645 -0.23 0.032 +0.03
11.633 -0.02 0.019 0.00
Relaxed:
P1; a 5.126, b 6.526, c 18.918, α 86.1, β 87.9, γ 67.1
Y 0.600 0.549 0.719
Y 0.898 0.945 0.779
Y 0.100 0.051 0.220
Y 0.391 0.450 0.281
V 0.487 0.752 0.901
V 0.997 0.740 0.597
V 0.187 0.357 0.838
V 0.326 0.142 0.659
V 0.978 0.256 0.402
V 0.509 0.246 0.098
V 0.684 0.863 0.340
V 0.808 0.638 0.161
Cu 0.873 0.159 0.941
Cu 0.485 0.021 0.498
Cu 0.784 0.295 0.571
Cu 0.385 0.656 0.445
Cu 0.997 0.498 0.000
Cu 0.122 0.837 0.058
O 0.810 0.565 0.606
O 0.770 0.005 0.562
O 0.145 0.762 0.675
O 0.022 0.217 0.710
O 0.248 0.410 0.920
O 0.708 0.495 0.939
O 0.477 0.334 0.646
O 0.246 0.638 0.535
O 0.352 0.728 0.821
O 0.497 0.276 0.789
O 0.222 0.112 0.576
O 0.716 0.374 0.466
O 0.932 0.581 0.794
O 0.576 0.910 0.701
O 0.677 0.912 0.889
O 0.038 0.159 0.851
O 0.321 0.084 0.110
O 0.286 0.502 0.059
O 0.643 0.272 0.177
O 0.501 0.718 0.210
O 0.744 0.922 0.422
O 0.206 0.998 0.439
O 0.955 0.839 0.148
O 0.784 0.122 0.037
O 0.846 0.231 0.322
O 0.993 0.783 0.291
O 0.745 0.587 0.078
O 0.215 0.875 0.962
O 0.429 0.082 0.294
O 0.064 0.417 0.205
O 0.171 0.415 0.390
O 0.546 0.658 0.354
Y has 8 O at 2.30–2.43 Å; V has 4 O at 1.66–1.76 Å; Cu has 4 or 5 O at 1.85–2.10 Å.
By those neighbours, the Y polyhedra share edges with one another and form sheets; no two V share an anion; the Cu polyhedra share corners and edges with one another and form chains and sheets. All the bonds between cations and anions together form a three-dimensional network.

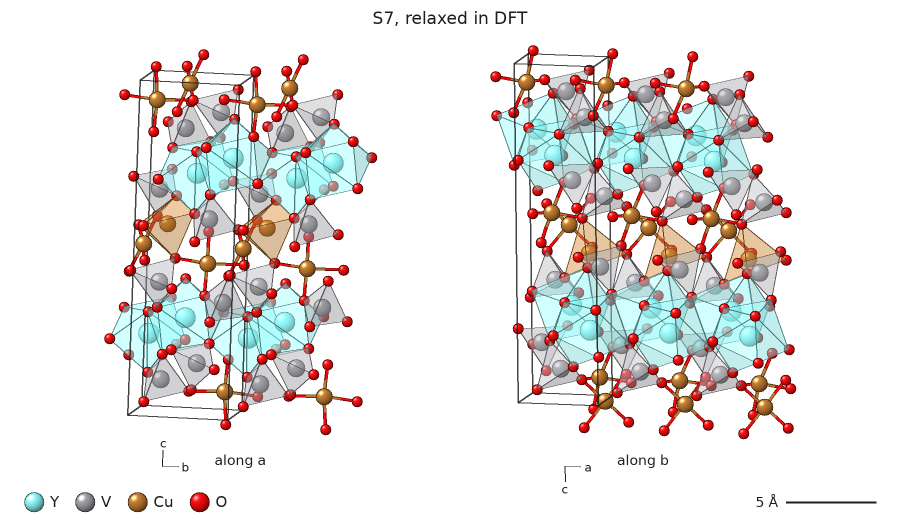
S7, relaxed in DFT, seen along a (left) and along b (right), with its conventional cell outlined. Polyhedra are drawn round Y, V and Cu where four to nine neighbours enclose it.

Volume 11.63 Å³/atom. Energy +1.5 meV/atom above DFT's lowest, where the learned potential had +3.4 above its own lowest of these.
On the final k-mesh, 5×4×2, the largest force is 0.015 eV/Å.
The gap is 0.78 eV, and the smallest direct one 1.11 eV.
The valence top lies at k = (0.000, 0.000, 0.000) in the calculated cell's axes in the up spin, and is 54% O p, 36% Cu d and 7% V d. Its inverse masses along x, y and z are 0.51, 0.01 and 0.18 per electron mass.
The conduction bottom lies at k = (0.200, 0.500, 0.500) in the calculated cell's axes in the down spin, and is 67% Cu d, 18% O p and 11% V d. Its inverse masses along x, y and z are 0.10, 0.18 and 0.01 per electron mass.
The net moment's size is 6.00 μB for the 50 atoms, with O 0.00 to 0.14, V 0.03 to 0.05 and Cu 0.59 to 0.67 in the atoms' spheres.
The relaxation and the bands in r²SCAN+rVV10 took 11679 s on 16 CPU cores (AMD EPYC).
The density of states per eV and atom, smeared by 0.1 eV, against the energy in eV from the valence top. An orbital's share counts only what lies in the atoms' spheres. Energies with no states are left out. Columns: total, O p, V d, Cu d, Y d, up, down.
-6.6: 0.01 0.00 0.00 0.00 0.00 0.01 0.00
-6.4: 0.18 0.08 0.02 0.03 0.00 0.17 0.00
-6.2: 0.39 0.18 0.04 0.06 0.00 0.27 0.12
-6.0: 0.51 0.23 0.05 0.10 0.00 0.29 0.21
-5.8: 0.52 0.23 0.05 0.11 0.00 0.32 0.20
-5.6: 0.49 0.23 0.05 0.07 0.00 0.31 0.17
-5.4: 0.67 0.33 0.09 0.06 0.01 0.34 0.33
-5.2: 0.87 0.43 0.11 0.08 0.01 0.40 0.47
-5.0: 0.95 0.47 0.12 0.08 0.02 0.42 0.53
-4.8: 1.05 0.52 0.13 0.09 0.02 0.50 0.55
-4.6: 1.00 0.50 0.12 0.09 0.02 0.47 0.53
-4.4: 0.90 0.46 0.11 0.08 0.02 0.43 0.48
-4.2: 0.83 0.43 0.10 0.08 0.02 0.41 0.42
-4.0: 0.90 0.47 0.11 0.08 0.02 0.46 0.44
-3.8: 0.98 0.53 0.11 0.10 0.02 0.50 0.49
-3.6: 1.00 0.54 0.10 0.11 0.02 0.51 0.49
-3.4: 0.95 0.51 0.07 0.12 0.02 0.46 0.48
-3.2: 0.87 0.45 0.06 0.14 0.01 0.45 0.42
-3.0: 0.88 0.44 0.05 0.18 0.01 0.46 0.42
-2.8: 0.92 0.43 0.04 0.25 0.01 0.49 0.43
-2.6: 0.91 0.39 0.04 0.30 0.01 0.48 0.43
-2.4: 0.89 0.36 0.03 0.33 0.01 0.49 0.40
-2.2: 0.89 0.37 0.03 0.32 0.01 0.50 0.38
-2.0: 0.96 0.41 0.03 0.34 0.01 0.52 0.44
-1.8: 1.06 0.47 0.03 0.37 0.01 0.54 0.52
-1.6: 1.11 0.51 0.03 0.38 0.01 0.53 0.58
-1.4: 1.03 0.51 0.03 0.32 0.01 0.50 0.53
-1.2: 0.98 0.48 0.02 0.32 0.01 0.50 0.48
-1.0: 0.77 0.36 0.02 0.28 0.00 0.34 0.43
-0.8: 0.50 0.20 0.01 0.22 0.00 0.16 0.34
-0.6: 0.31 0.12 0.01 0.14 0.00 0.15 0.16
-0.4: 0.15 0.06 0.01 0.07 0.00 0.08 0.08
-0.2: 0.13 0.05 0.01 0.05 0.00 0.10 0.02
0.0: 0.05 0.02 0.00 0.02 0.00 0.05 0.00
0.6: 0.01 0.00 0.00 0.01 0.00 0.00 0.01
0.8: 0.12 0.02 0.01 0.07 0.00 0.00 0.12
1.0: 0.18 0.03 0.02 0.10 0.00 0.00 0.18
1.2: 0.14 0.03 0.02 0.08 0.00 0.00 0.14
1.4: 0.13 0.03 0.02 0.07 0.00 0.00 0.13
1.6: 0.02 0.00 0.00 0.01 0.00 0.00 0.02
2.2: 0.04 0.00 0.02 0.00 0.00 0.03 0.01
2.4: 0.31 0.04 0.22 0.00 0.01 0.20 0.12
2.6: 0.79 0.12 0.54 0.01 0.02 0.45 0.34
2.8: 1.02 0.18 0.68 0.01 0.02 0.53 0.49
3.0: 0.70 0.14 0.45 0.02 0.01 0.33 0.37
3.2: 0.29 0.06 0.17 0.02 0.00 0.06 0.23
3.4: 0.07 0.01 0.04 0.00 0.00 0.02 0.05
3.6: 0.28 0.04 0.16 0.00 0.02 0.18 0.11
3.8: 0.61 0.09 0.35 0.01 0.03 0.33 0.28
4.0: 0.72 0.12 0.41 0.01 0.03 0.37 0.35
4.2: 0.80 0.15 0.45 0.01 0.03 0.42 0.38
4.4: 0.78 0.16 0.44 0.01 0.02 0.38 0.40
4.6: 0.80 0.17 0.44 0.01 0.02 0.40 0.40
4.8: 0.59 0.13 0.32 0.01 0.01 0.25 0.34
5.0: 0.17 0.04 0.09 0.00 0.00 0.05 0.13
5.2: 0.01 0.00 0.00 0.00 0.00 0.00 0.01
5.6: 0.01 0.00 0.00 0.00 0.00 0.01 0.00
5.8: 0.05 0.01 0.00 0.00 0.01 0.03 0.02
6.0: 0.21 0.03 0.01 0.00 0.10 0.11 0.10
6.2: 0.34 0.04 0.02 0.00 0.19 0.17 0.17
6.4: 0.32 0.04 0.02 0.00 0.18 0.16 0.16
6.6: 0.12 0.02 0.00 0.00 0.03 0.06 0.06
6.8: 0.12 0.02 0.00 0.00 0.02 0.06 0.06
7.0: 0.23 0.03 0.01 0.00 0.09 0.12 0.11
7.2: 0.35 0.05 0.01 0.01 0.16 0.18 0.17
7.4: 0.31 0.04 0.01 0.00 0.13 0.15 0.16
7.6: 0.19 0.03 0.01 0.00 0.07 0.09 0.09

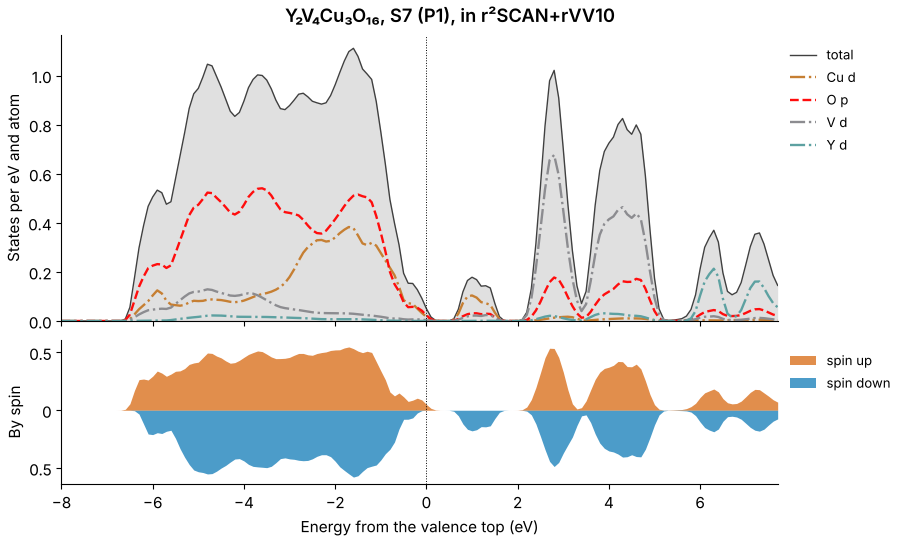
Density of states of S7, smeared by 0.1 eV. The gap on the k-mesh is 0.78 eV. The valence top has most weight on O p, and the conduction bottom on Cu d. No bands along a path were calculated for this cell of 50 atoms.

S8, an ordered state, has 25 atoms in the cell that was calculated.
Its relaxation, from the learned potential's structure, with the volume in Å³/atom, the pressure in GPa, the largest force in eV/Å and the energy in meV/atom above the last step's:
11.814 -0.84 0.189 +1.02
11.744 -0.08 0.082 +0.20
11.710 +0.23 0.085 +0.41
11.736 +0.04 0.019 0.00
Relaxed:
P-1; a 5.143, b 6.534, c 9.880, α 73.5, β 80.6, γ 67.4
Y 2i 0.344 0.770 0.061
V 2i 0.263 0.154 0.697
V 2i 0.953 0.698 0.821
Cu 2i 0.454 0.606 0.616
Cu 1b 0.000 0.000 0.500
O 2i 0.706 0.063 0.381
O 2i 0.159 0.170 0.343
O 2i 0.579 0.951 0.145
O 2i 0.278 0.429 0.080
O 2i 0.703 0.488 0.202
O 2i 0.584 0.663 0.425
O 2i 0.083 0.700 0.278
O 2i 0.984 0.877 0.911
Y has 8 O at 2.33–2.40 Å; V has 4 O at 1.68–1.76 Å; Cu has 4 O at 1.88–2.00 Å.
By those neighbours, the Y polyhedra share edges with one another and form sheets; no two V share an anion; the Cu polyhedra share corners and edges with one another and form chains. All the bonds between cations and anions together form a three-dimensional network.

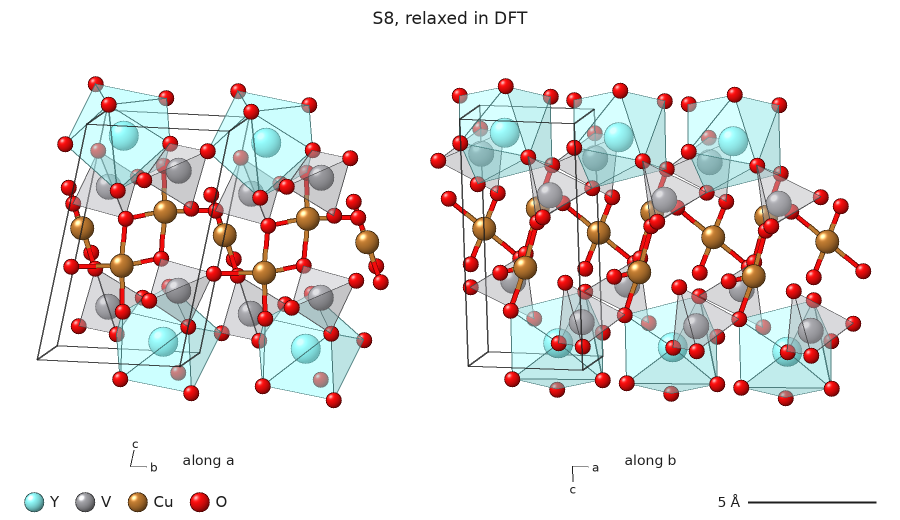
S8, relaxed in DFT, seen along a (left) and along b (right), with its conventional cell outlined. Polyhedra are drawn round Y and V.

Volume 11.74 Å³/atom. Energy +2.2 meV/atom above DFT's lowest, where the learned potential had +4.2 above its own lowest of these.
On the final k-mesh, 5×4×3, the largest force is 0.022 eV/Å.
The gap is 0.97 eV, and the smallest direct one 1.63 eV.
The valence top lies at Γ in the up spin, and is 59% O p, 33% Cu d and 6% V d. Its inverse masses along x, y and z are 0.48, 0.23 and 0.43 per electron mass.
The conduction bottom lies at R in the down spin, and is 67% Cu d, 14% V d and 14% O p. Its inverse masses along x, y and z are 0.10, 0.20 and 0.11 per electron mass.
The net moment's size is 3.00 μB for the 25 atoms, with O 0.00 to 0.14 and Cu 0.59 to 0.63 in the atoms' spheres.
The relaxation and the bands in r²SCAN+rVV10 took 4420 s on 16 CPU cores (AMD EPYC).
The bands nearest the valence top, in eV from it, for the up spin:
Γ: -1.23 -1.22 -1.17 -1.09 -1.09 -0.90 -0.52 0.00 2.45 2.52 2.62 2.77 2.91 2.95 2.96 3.09
X: -1.38 -1.27 -1.23 -1.15 -0.99 -0.79 -0.49 -0.35 2.60 2.62 2.79 2.81 2.82 2.90 2.96 3.05
Y: -1.40 -1.25 -1.17 -1.13 -0.97 -0.74 -0.42 -0.09 2.43 2.60 2.64 2.68 2.88 2.98 3.02 3.07
Z: -1.28 -1.22 -1.16 -1.09 -1.03 -0.86 -0.52 -0.13 2.53 2.56 2.70 2.76 2.79 2.82 2.91 2.92
R: -1.40 -1.32 -1.24 -1.18 -1.17 -0.89 -0.55 -0.20 2.58 2.68 2.69 2.81 2.83 2.95 2.96 3.05
T: -1.24 -1.22 -1.10 -1.04 -1.00 -0.82 -0.51 -0.07 2.56 2.60 2.62 2.66 2.79 2.79 2.95 3.02
U: -1.38 -1.34 -1.21 -1.14 -1.08 -0.90 -0.55 -0.24 2.56 2.67 2.67 2.76 2.84 2.97 3.05 3.05
V: -1.38 -1.26 -1.24 -1.15 -1.05 -0.78 -0.45 -0.41 2.63 2.66 2.73 2.77 2.83 2.92 3.02 3.03
0.5 of the way from Γ to X: -1.34 -1.24 -1.19 -1.13 -1.02 -0.85 -0.46 -0.18 2.56 2.59 2.69 2.75 2.81 2.93 3.01 3.05
0.5 of the way from Y to Γ: -1.34 -1.22 -1.17 -1.13 -1.01 -0.83 -0.47 -0.04 2.44 2.56 2.62 2.74 2.88 2.96 3.01 3.07
0.5 of the way from Γ to Z: -1.24 -1.21 -1.17 -1.10 -1.04 -0.89 -0.53 -0.06 2.48 2.54 2.65 2.80 2.81 2.90 2.93 3.01
0.5 of the way from R to Γ: -1.35 -1.28 -1.20 -1.17 -1.09 -0.91 -0.53 -0.12 2.53 2.60 2.71 2.81 2.82 2.91 2.97 3.08
0.5 of the way from Γ to T: -1.28 -1.21 -1.21 -1.11 -0.98 -0.86 -0.50 -0.05 2.47 2.55 2.65 2.76 2.79 2.89 2.94 3.07
0.5 of the way from U to Γ: -1.35 -1.29 -1.22 -1.14 -1.04 -0.94 -0.54 -0.13 2.56 2.58 2.72 2.77 2.83 2.94 2.96 3.07
0.5 of the way from Γ to V: -1.31 -1.24 -1.20 -1.16 -1.01 -0.81 -0.44 -0.21 2.55 2.59 2.68 2.76 2.81 2.95 2.98 3.06
The bands nearest the valence top, in eV from it, for the down spin:
Γ: -1.26 -1.20 -1.09 -0.96 -0.94 -0.87 -0.82 -0.81 1.13 1.17 1.46 2.50 2.59 2.69 2.87 3.00
X: -1.37 -1.33 -1.26 -1.05 -0.99 -0.84 -0.79 -0.58 1.10 1.19 1.33 2.67 2.68 2.87 2.89 2.93
Y: -1.32 -1.07 -1.06 -1.04 -1.00 -0.82 -0.80 -0.75 1.15 1.23 1.42 2.50 2.67 2.71 2.77 2.96
Z: -1.20 -1.12 -1.07 -1.02 -0.93 -0.84 -0.82 -0.66 0.99 1.07 1.35 2.60 2.62 2.77 2.88 2.89
R: -1.30 -1.27 -1.14 -1.13 -0.97 -0.95 -0.78 -0.68 0.97 1.04 1.39 2.65 2.77 2.80 2.89 2.89
T: -1.30 -1.22 -0.96 -0.94 -0.90 -0.85 -0.77 -0.65 0.98 1.09 1.41 2.63 2.66 2.69 2.74 2.87
U: -1.26 -1.25 -1.22 -1.11 -1.01 -0.93 -0.80 -0.65 0.98 1.09 1.40 2.66 2.73 2.73 2.84 2.91
V: -1.32 -1.27 -1.22 -1.06 -0.98 -0.83 -0.78 -0.62 1.12 1.20 1.27 2.71 2.71 2.85 2.87 2.93
0.5 of the way from Γ to X: -1.30 -1.22 -1.17 -1.04 -0.98 -0.89 -0.78 -0.61 1.09 1.23 1.38 2.62 2.65 2.77 2.82 2.91
0.5 of the way from Y to Γ: -1.30 -1.13 -1.06 -1.00 -0.97 -0.84 -0.81 -0.78 1.14 1.20 1.44 2.50 2.62 2.70 2.83 2.97
0.5 of the way from Γ to Z: -1.20 -1.17 -1.09 -1.00 -0.92 -0.87 -0.84 -0.69 1.04 1.16 1.40 2.54 2.60 2.73 2.87 2.92
0.5 of the way from R to Γ: -1.33 -1.15 -1.09 -1.08 -1.03 -0.93 -0.80 -0.67 1.02 1.13 1.43 2.60 2.67 2.79 2.89 2.94
0.5 of the way from Γ to T: -1.24 -1.13 -1.04 -0.99 -0.93 -0.87 -0.79 -0.69 1.03 1.17 1.42 2.54 2.62 2.72 2.84 2.87
0.5 of the way from U to Γ: -1.24 -1.20 -1.13 -1.08 -1.01 -0.94 -0.80 -0.67 1.01 1.15 1.43 2.63 2.65 2.79 2.88 2.93
0.5 of the way from Γ to V: -1.24 -1.20 -1.13 -1.04 -0.98 -0.93 -0.79 -0.60 1.12 1.22 1.36 2.62 2.66 2.76 2.85 2.92
The density of states per eV and atom, smeared by 0.1 eV, against the energy in eV from the valence top. An orbital's share counts only what lies in the atoms' spheres. Energies with no states are left out. Columns: total, O p, V d, Cu d, Y d, up, down.
-6.4: 0.14 0.07 0.01 0.02 0.00 0.13 0.00
-6.2: 0.39 0.19 0.04 0.06 0.00 0.29 0.10
-6.0: 0.53 0.24 0.05 0.11 0.00 0.27 0.26
-5.8: 0.56 0.23 0.05 0.16 0.00 0.42 0.14
-5.6: 0.38 0.18 0.04 0.06 0.00 0.25 0.13
-5.4: 0.59 0.29 0.07 0.06 0.01 0.29 0.31
-5.2: 0.79 0.39 0.10 0.07 0.01 0.35 0.44
-5.0: 0.90 0.45 0.11 0.08 0.02 0.39 0.51
-4.8: 1.00 0.50 0.12 0.08 0.02 0.47 0.53
-4.6: 1.06 0.53 0.13 0.09 0.02 0.49 0.57
-4.4: 0.91 0.46 0.11 0.08 0.02 0.43 0.49
-4.2: 0.81 0.42 0.10 0.07 0.02 0.42 0.39
-4.0: 0.91 0.48 0.11 0.08 0.02 0.47 0.44
-3.8: 1.02 0.54 0.12 0.10 0.02 0.50 0.51
-3.6: 0.98 0.53 0.10 0.11 0.02 0.49 0.49
-3.4: 0.98 0.53 0.08 0.12 0.02 0.50 0.48
-3.2: 0.88 0.46 0.06 0.13 0.01 0.43 0.45
-3.0: 0.87 0.44 0.05 0.16 0.01 0.47 0.41
-2.8: 0.96 0.45 0.05 0.24 0.01 0.49 0.46
-2.6: 0.91 0.37 0.04 0.31 0.01 0.49 0.41
-2.4: 0.92 0.36 0.03 0.35 0.01 0.52 0.40
-2.2: 0.93 0.38 0.03 0.35 0.01 0.51 0.42
-2.0: 0.94 0.39 0.03 0.35 0.01 0.52 0.43
-1.8: 1.06 0.45 0.03 0.40 0.01 0.53 0.53
-1.6: 1.11 0.51 0.03 0.38 0.01 0.54 0.58
-1.4: 1.10 0.55 0.03 0.33 0.01 0.52 0.58
-1.2: 1.05 0.54 0.02 0.31 0.01 0.56 0.49
-1.0: 0.79 0.38 0.02 0.27 0.00 0.30 0.49
-0.8: 0.55 0.23 0.01 0.23 0.00 0.16 0.39
-0.6: 0.28 0.11 0.01 0.12 0.00 0.12 0.16
-0.4: 0.13 0.06 0.01 0.05 0.00 0.12 0.01
-0.2: 0.12 0.06 0.01 0.04 0.00 0.12 0.00
0.0: 0.05 0.03 0.00 0.02 0.00 0.05 0.00
0.8: 0.01 0.00 0.00 0.01 0.00 0.00 0.01
1.0: 0.20 0.03 0.02 0.12 0.00 0.00 0.20
1.2: 0.21 0.04 0.03 0.12 0.00 0.00 0.21
1.4: 0.16 0.04 0.03 0.08 0.00 0.00 0.16
1.6: 0.02 0.00 0.00 0.01 0.00 0.00 0.02
2.4: 0.11 0.01 0.08 0.00 0.00 0.08 0.03
2.6: 0.75 0.11 0.51 0.01 0.02 0.45 0.31
2.8: 1.07 0.18 0.71 0.01 0.02 0.56 0.50
3.0: 0.85 0.16 0.55 0.02 0.01 0.44 0.41
3.2: 0.36 0.08 0.22 0.02 0.01 0.07 0.30
3.4: 0.06 0.01 0.03 0.00 0.00 0.00 0.06
3.6: 0.13 0.02 0.08 0.00 0.01 0.10 0.04
3.8: 0.52 0.07 0.30 0.01 0.03 0.29 0.23
4.0: 0.77 0.12 0.44 0.01 0.04 0.39 0.37
4.2: 0.76 0.14 0.43 0.01 0.03 0.40 0.37
4.4: 0.80 0.16 0.44 0.01 0.03 0.42 0.38
4.6: 0.90 0.19 0.49 0.01 0.02 0.43 0.47
4.8: 0.70 0.15 0.38 0.01 0.02 0.31 0.39
5.0: 0.21 0.05 0.11 0.00 0.00 0.06 0.15
5.2: 0.01 0.00 0.00 0.00 0.00 0.00 0.01
5.6: 0.01 0.00 0.00 0.00 0.00 0.00 0.00
5.8: 0.03 0.01 0.00 0.00 0.00 0.02 0.01
6.0: 0.08 0.01 0.01 0.00 0.02 0.04 0.04
6.2: 0.41 0.05 0.02 0.00 0.24 0.21 0.20
6.4: 0.42 0.05 0.02 0.00 0.24 0.20 0.21
6.6: 0.12 0.02 0.01 0.00 0.02 0.06 0.06
6.8: 0.11 0.02 0.00 0.00 0.01 0.05 0.06
7.0: 0.14 0.02 0.00 0.00 0.03 0.07 0.07
7.2: 0.42 0.06 0.01 0.01 0.18 0.22 0.20
7.4: 0.42 0.06 0.02 0.01 0.18 0.20 0.22
7.6: 0.22 0.03 0.01 0.00 0.09 0.10 0.12
7.8: 0.13 0.02 0.00 0.00 0.05 0.08 0.04

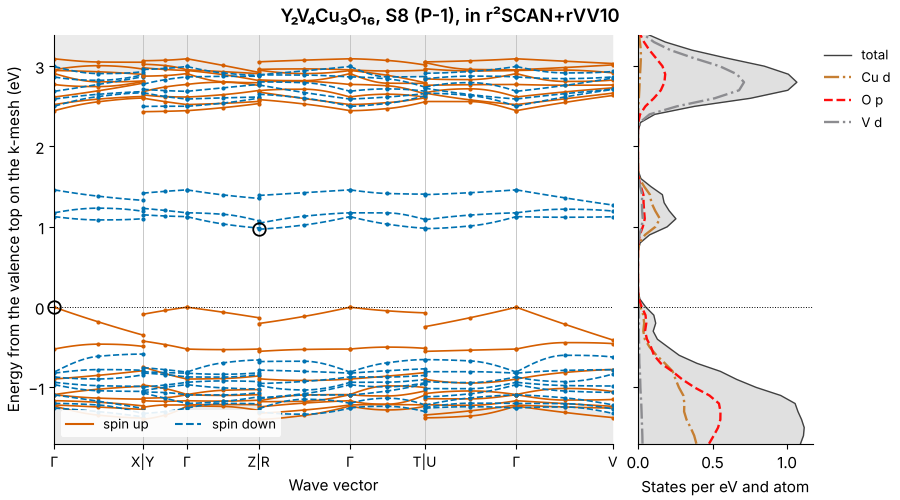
Bands and density of states of S8, in its cell of 25 atoms. The gap is 0.97 eV and indirect. The valence top lies at Γ with most weight on O p, and the conduction bottom at R with most on Cu d. Dots are calculated levels and lines join them in order of energy; only 16 bands round the valence top were kept for each spin, and any others lie in the grey areas. Rings mark the band edges.

S9, an ordered state, has 25 atoms in the cell that was calculated.
Its relaxation, from the learned potential's structure, with the volume in Å³/atom, the pressure in GPa, the largest force in eV/Å and the energy in meV/atom above the last step's:
12.667 -0.91 0.213 +1.02
12.447 +0.24 0.196 +1.53
12.546 +0.30 0.071 +0.22
12.595 -0.01 0.078 +0.21
12.584 +0.14 0.023 +0.02
12.624 -0.32 0.026 +0.08
12.596 -0.05 0.009 0.00
Relaxed:
P-1; a 5.623, b 6.276, c 9.881, α 71.5, β 81.6, γ 72.5
Y 2i 0.202 0.721 0.442
V 2i 0.995 0.353 0.820
V 2i 0.408 0.819 0.688
Cu 2i 0.244 0.113 0.127
Cu 1e 0.500 0.500 0.000
O 2i 0.289 0.704 0.853
O 2i 0.233 0.188 0.925
O 2i 0.215 0.427 0.115
O 2i 0.930 0.542 0.358
O 2i 0.392 0.016 0.311
O 2i 0.811 0.185 0.811
O 2i 0.158 0.983 0.590
O 2i 0.528 0.612 0.596
Y has 8 O at 2.28–2.51 Å; V has 4 O at 1.69–1.75 Å; Cu has 4 O at 1.88–1.95 Å.
By those neighbours, the Y polyhedra share edges with one another and form sheets; no two V share an anion; the Cu polyhedra share corners with one another and form isolated groups. All the bonds between cations and anions together form a three-dimensional network.

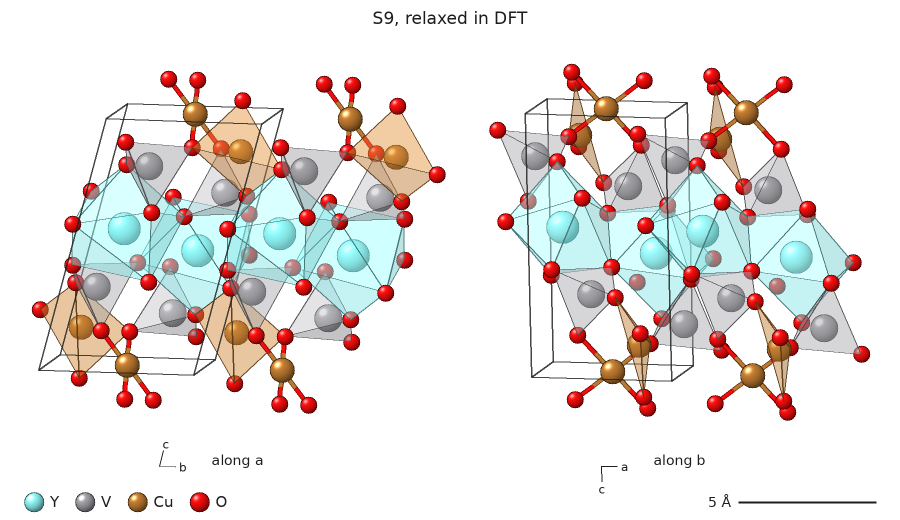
S9, relaxed in DFT, seen along a (left) and along b (right), with its conventional cell outlined. Polyhedra are drawn round Y, V and Cu where four to nine neighbours enclose it.

Volume 12.60 Å³/atom. Energy +7.5 meV/atom above DFT's lowest, where the learned potential had +5.0 above its own lowest of these.
On the final k-mesh, 5×4×3, the largest force is 0.008 eV/Å.
The gap is 1.03 eV, and the smallest direct one 1.79 eV.
The valence top lies at Γ in the up spin, and is 52% O p, 41% Cu d and 5% V d. Its inverse masses along x, y and z are 0.41, 0.32 and 0.35 per electron mass.
The conduction bottom lies at Z in the down spin, and is 60% Cu d, 20% O p and 16% V d. Its inverse masses along x, y and z are -0.01, 0.09 and 0.25 per electron mass.
The net moment's size is 3.00 μB for the 25 atoms, with O 0.00 to 0.12, V 0.02 to 0.06 and Cu 0.60 to 0.63 in the atoms' spheres.
The relaxation and the bands in r²SCAN+rVV10 took 4859 s on 16 CPU cores (AMD EPYC).
The bands nearest the valence top, in eV from it, for the up spin:
Γ: -1.43 -1.32 -1.28 -1.25 -1.05 -0.66 -0.46 0.00 2.33 2.40 2.68 2.78 2.80 2.98 2.98 3.10
X: -1.46 -1.30 -1.21 -1.16 -1.15 -0.69 -0.52 -0.17 2.53 2.72 2.73 2.77 2.84 2.86 2.95 3.09
Y: -1.43 -1.43 -1.27 -1.15 -1.05 -0.65 -0.43 -0.07 2.15 2.54 2.71 2.78 2.92 2.92 3.00 3.05
Z: -1.56 -1.43 -1.41 -1.35 -1.17 -0.65 -0.62 -0.15 2.53 2.64 2.71 2.75 2.84 2.85 2.94 2.97
R: -1.50 -1.48 -1.32 -1.31 -1.26 -0.64 -0.59 -0.38 2.67 2.72 2.77 2.79 2.81 2.85 3.02 3.10
T: -1.52 -1.42 -1.41 -1.26 -1.12 -0.62 -0.60 -0.10 2.59 2.67 2.72 2.73 2.75 2.81 2.90 3.06
U: -1.46 -1.44 -1.34 -1.28 -1.22 -0.62 -0.61 -0.35 2.65 2.66 2.78 2.79 2.83 2.89 2.98 3.16
V: -1.45 -1.39 -1.21 -1.17 -1.13 -0.66 -0.52 -0.19 2.51 2.61 2.78 2.78 2.84 2.94 3.01 3.03
0.5 of the way from Γ to X: -1.41 -1.35 -1.26 -1.20 -1.12 -0.69 -0.47 -0.10 2.45 2.52 2.71 2.79 2.81 2.88 2.93 3.15
0.5 of the way from Y to Γ: -1.41 -1.38 -1.29 -1.19 -1.05 -0.65 -0.45 -0.03 2.21 2.50 2.69 2.78 2.85 2.95 3.00 3.08
0.5 of the way from Γ to Z: -1.46 -1.42 -1.37 -1.27 -1.15 -0.67 -0.52 -0.08 2.41 2.54 2.69 2.76 2.83 2.88 2.94 3.09
0.5 of the way from R to Γ: -1.48 -1.36 -1.30 -1.22 -1.14 -0.69 -0.52 -0.16 2.50 2.63 2.71 2.75 2.79 2.89 2.92 3.13
0.5 of the way from Γ to T: -1.45 -1.42 -1.32 -1.25 -1.11 -0.66 -0.50 -0.06 2.41 2.55 2.69 2.77 2.79 2.91 2.94 3.09
0.5 of the way from U to Γ: -1.46 -1.38 -1.29 -1.24 -1.14 -0.70 -0.51 -0.17 2.50 2.59 2.71 2.76 2.83 2.85 2.94 3.16
0.5 of the way from Γ to V: -1.46 -1.34 -1.23 -1.22 -1.14 -0.68 -0.47 -0.12 2.35 2.62 2.72 2.79 2.82 2.90 2.94 3.10
The bands nearest the valence top, in eV from it, for the down spin:
Γ: -1.25 -1.18 -1.11 -1.05 -1.00 -0.92 -0.89 -0.67 1.14 1.29 1.59 2.41 2.50 2.74 2.83 2.88
X: -1.25 -1.18 -1.15 -1.06 -0.95 -0.91 -0.77 -0.69 1.11 1.34 1.40 2.63 2.81 2.82 2.85 2.94
Y: -1.22 -1.22 -1.07 -1.07 -1.03 -0.92 -0.86 -0.67 1.12 1.31 1.57 2.22 2.64 2.77 2.82 2.98
Z: -1.37 -1.24 -1.22 -1.09 -1.05 -1.02 -1.02 -0.88 1.03 1.20 1.43 2.61 2.73 2.77 2.81 2.92
R: -1.34 -1.30 -1.21 -1.06 -1.02 -0.97 -0.94 -0.93 1.05 1.20 1.31 2.77 2.82 2.85 2.87 2.88
T: -1.33 -1.26 -1.24 -1.12 -1.08 -1.00 -0.97 -0.84 1.07 1.19 1.47 2.71 2.73 2.78 2.79 2.86
U: -1.36 -1.32 -1.22 -1.10 -1.04 -0.97 -0.91 -0.89 1.09 1.17 1.32 2.74 2.76 2.85 2.86 2.91
V: -1.22 -1.18 -1.13 -1.05 -1.04 -0.86 -0.76 -0.71 1.14 1.33 1.39 2.61 2.70 2.85 2.85 2.96
0.5 of the way from Γ to X: -1.23 -1.16 -1.14 -1.04 -1.00 -0.91 -0.80 -0.69 1.12 1.32 1.48 2.54 2.65 2.77 2.85 2.88
0.5 of the way from Y to Γ: -1.23 -1.20 -1.09 -1.06 -1.01 -0.92 -0.87 -0.67 1.13 1.30 1.58 2.29 2.60 2.75 2.83 2.93
0.5 of the way from Γ to Z: -1.31 -1.16 -1.13 -1.07 -1.04 -1.02 -0.93 -0.81 1.07 1.25 1.50 2.50 2.65 2.76 2.82 2.91
0.5 of the way from R to Γ: -1.30 -1.25 -1.10 -1.07 -1.00 -0.94 -0.88 -0.81 1.10 1.25 1.45 2.59 2.74 2.77 2.81 2.86
0.5 of the way from Γ to T: -1.29 -1.19 -1.11 -1.08 -1.04 -0.98 -0.93 -0.80 1.10 1.25 1.52 2.50 2.65 2.75 2.82 2.86
0.5 of the way from U to Γ: -1.31 -1.25 -1.09 -1.07 -1.03 -0.93 -0.88 -0.81 1.11 1.24 1.45 2.60 2.69 2.78 2.81 2.90
0.5 of the way from Γ to V: -1.22 -1.16 -1.15 -1.05 -1.02 -0.89 -0.81 -0.71 1.10 1.33 1.48 2.44 2.75 2.78 2.86 2.91
The density of states per eV and atom, smeared by 0.1 eV, against the energy in eV from the valence top. An orbital's share counts only what lies in the atoms' spheres. Energies with no states are left out. Columns: total, O p, V d, Cu d, Y d, up, down.
-6.6: 0.01 0.00 0.00 0.00 0.00 0.01 0.00
-6.4: 0.22 0.10 0.02 0.05 0.00 0.22 0.00
-6.2: 0.33 0.15 0.03 0.07 0.00 0.29 0.05
-6.0: 0.46 0.22 0.05 0.07 0.00 0.16 0.30
-5.8: 0.52 0.23 0.05 0.11 0.00 0.30 0.22
-5.6: 0.49 0.22 0.05 0.10 0.00 0.35 0.14
-5.4: 0.71 0.35 0.09 0.08 0.01 0.43 0.28
-5.2: 0.77 0.39 0.10 0.06 0.01 0.34 0.43
-5.0: 0.94 0.48 0.13 0.07 0.02 0.37 0.57
-4.8: 1.00 0.51 0.14 0.08 0.03 0.46 0.53
-4.6: 1.06 0.54 0.14 0.09 0.03 0.49 0.57
-4.4: 1.05 0.54 0.13 0.08 0.02 0.51 0.54
-4.2: 0.93 0.48 0.12 0.08 0.01 0.45 0.48
-4.0: 0.87 0.45 0.11 0.09 0.01 0.44 0.44
-3.8: 0.85 0.44 0.09 0.11 0.01 0.44 0.41
-3.6: 0.92 0.48 0.09 0.12 0.01 0.49 0.42
-3.4: 1.02 0.54 0.08 0.14 0.02 0.50 0.51
-3.2: 0.93 0.49 0.06 0.15 0.02 0.45 0.49
-3.0: 0.81 0.42 0.04 0.15 0.01 0.39 0.42
-2.8: 0.82 0.42 0.04 0.16 0.01 0.44 0.37
-2.6: 0.95 0.47 0.04 0.22 0.02 0.51 0.43
-2.4: 0.99 0.46 0.04 0.28 0.01 0.56 0.43
-2.2: 0.94 0.46 0.03 0.25 0.01 0.51 0.43
-2.0: 1.14 0.54 0.03 0.34 0.01 0.63 0.51
-1.8: 1.21 0.54 0.03 0.42 0.01 0.63 0.57
-1.6: 1.13 0.50 0.03 0.41 0.01 0.60 0.53
-1.4: 0.96 0.41 0.02 0.38 0.00 0.54 0.42
-1.2: 0.93 0.34 0.02 0.44 0.00 0.39 0.54
-1.0: 0.68 0.21 0.01 0.36 0.00 0.07 0.61
-0.8: 0.38 0.14 0.01 0.18 0.00 0.07 0.30
-0.6: 0.29 0.12 0.01 0.11 0.00 0.24 0.04
-0.4: 0.11 0.05 0.01 0.04 0.00 0.11 0.00
-0.2: 0.12 0.05 0.01 0.05 0.00 0.12 0.00
0.0: 0.05 0.02 0.00 0.02 0.00 0.05 0.00
1.0: 0.12 0.02 0.02 0.07 0.00 0.00 0.12
1.2: 0.23 0.04 0.03 0.13 0.00 0.00 0.23
1.4: 0.20 0.04 0.03 0.10 0.00 0.00 0.20
1.6: 0.05 0.01 0.01 0.03 0.00 0.00 0.05
2.2: 0.03 0.00 0.02 0.00 0.00 0.02 0.01
2.4: 0.15 0.02 0.11 0.00 0.00 0.10 0.05
2.6: 0.54 0.08 0.37 0.01 0.01 0.34 0.20
2.8: 1.24 0.21 0.83 0.01 0.02 0.65 0.59
3.0: 0.84 0.16 0.55 0.02 0.01 0.38 0.45
3.2: 0.25 0.05 0.15 0.01 0.00 0.10 0.15
3.4: 0.13 0.03 0.07 0.01 0.00 0.00 0.13
3.6: 0.09 0.01 0.05 0.00 0.00 0.06 0.03
3.8: 0.41 0.05 0.24 0.00 0.01 0.23 0.18
4.0: 0.59 0.09 0.33 0.01 0.02 0.31 0.28
4.2: 0.79 0.14 0.44 0.01 0.03 0.42 0.36
4.4: 1.05 0.21 0.57 0.01 0.03 0.54 0.51
4.6: 1.03 0.23 0.56 0.01 0.02 0.54 0.48
4.8: 0.68 0.16 0.36 0.01 0.01 0.27 0.42
5.0: 0.16 0.04 0.08 0.01 0.00 0.02 0.14
5.2: 0.01 0.00 0.00 0.00 0.00 0.00 0.00
5.4: 0.01 0.00 0.00 0.00 0.00 0.00 0.00
5.6: 0.02 0.00 0.00 0.00 0.00 0.02 0.01
5.8: 0.06 0.01 0.00 0.00 0.00 0.03 0.03
6.0: 0.06 0.01 0.00 0.00 0.02 0.03 0.03
6.2: 0.27 0.03 0.02 0.00 0.14 0.14 0.13
6.4: 0.42 0.05 0.03 0.00 0.24 0.21 0.21
6.6: 0.36 0.05 0.02 0.00 0.19 0.19 0.18
6.8: 0.49 0.05 0.01 0.00 0.27 0.24 0.25
7.0: 0.45 0.05 0.01 0.00 0.25 0.22 0.23
7.2: 0.38 0.05 0.01 0.00 0.19 0.19 0.19

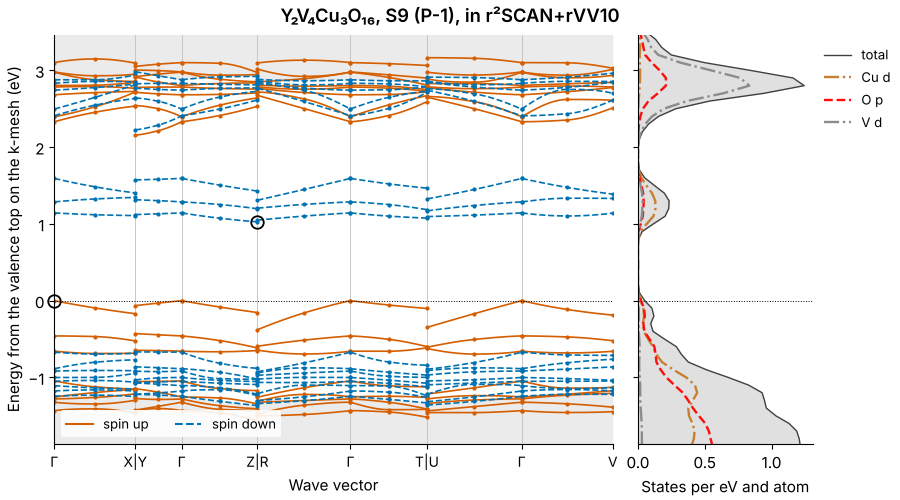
Bands and density of states of S9, in its cell of 25 atoms. The gap is 1.03 eV and indirect. The valence top lies at Γ with most weight on O p, and the conduction bottom at Z with most on Cu d. Dots are calculated levels and lines join them in order of energy; only 16 bands round the valence top were kept for each spin, and any others lie in the grey areas. Rings mark the band edges.
